# The electronic structure of Sc3Si2As3F32, state by state

The nominal charges in Sc3Si2As3F32 are Sc +3, Si +4, As +5 and F -1. A search with a learned interatomic potential found its low states, of which a few were chosen to stand for the rest. The states were relaxed in DFT (VASP 6.6.1, r²SCAN+rVV10, PAW, a cutoff of 600 eV, no spin-orbit coupling and no U), keeping their symmetry. They were picked by the potential's energies, as the lowest states of the close polymorphs and of some unlike ones, so some low states are left out. The relaxations used a coarser k-mesh than the final energies and bands. A structure is given by its space group, its conventional cell in Å and degrees, and one atom of each site, with its Wyckoff position and fractional coordinates. Wave vectors and meshes refer to the primitive cell that was calculated, which isn't always the one printed. An atom's neighbours are those within 1.2 times the distance of its nearest, with each distance scaled by the two atoms' covalent radii, and any within the sum of those radii.

S1, an ordered state, has 40 atoms in the cell that was calculated.
Its relaxation, from the learned potential's structure, with the volume in Å³/atom, the pressure in GPa, the largest force in eV/Å and the energy in meV/atom above the last step's:
14.610 +1.91 0.702 +4.74
14.320 +2.37 0.720 +4.33
14.171 +0.37 0.179 +0.61
14.170 -0.15 0.217 +0.83
14.183 -0.27 0.119 +0.25
14.094 -0.14 0.076 +0.15
14.061 0.00 0.066 +0.11
14.064 +0.01 0.126 +0.03
14.082 -0.04 0.114 +0.09
14.062 +0.02 0.036 0.00
Relaxed:
P1; a 7.304, b 7.714, c 11.170, α 76.6, β 71.7, γ 72.2
Sc 0.854 0.920 0.505
Sc 0.271 0.601 0.453
Sc 0.318 0.076 0.477
Si 0.031 0.051 0.161
Si 0.958 0.620 0.906
As 0.696 0.458 0.534
As 0.425 0.932 0.806
As 0.400 0.377 0.154
F 0.466 0.708 0.794
F 0.249 0.936 0.152
F 0.754 0.395 0.675
F 0.611 0.520 0.393
F 0.321 0.978 0.664
F 0.278 0.332 0.511
F 0.359 0.832 0.425
F 0.322 0.200 0.294
F 0.434 0.523 0.607
F 0.845 0.643 0.048
F 0.937 0.417 0.441
F 0.699 0.688 0.527
F 0.047 0.772 0.372
F 0.896 0.933 0.153
F 0.024 0.225 0.058
F 0.946 0.118 0.298
F 0.180 0.511 0.895
F 0.958 0.814 0.823
F 0.679 0.236 0.536
F 0.038 0.694 0.592
F 0.614 0.017 0.434
F 0.037 0.051 0.527
F 0.348 0.524 0.275
F 0.152 0.454 0.163
F 0.630 0.292 0.183
F 0.444 0.222 0.056
F 0.465 0.550 0.040
F 0.855 0.516 0.853
F 0.193 0.944 0.906
F 0.669 0.922 0.685
F 0.546 0.889 0.921
F 0.396 0.164 0.782
Sc has 6 or 7 F at 1.99–2.33 Å (uncounted ones from 2.43); Si has 4 F at 1.55–1.60 Å; As has 6 F at 1.69–1.89 Å.
By those neighbours, the Sc polyhedra share corners and edges with one another and form sheets; no two Si share an anion; no two As share an anion. All the bonds between cations and anions together form isolated groups and sheets.

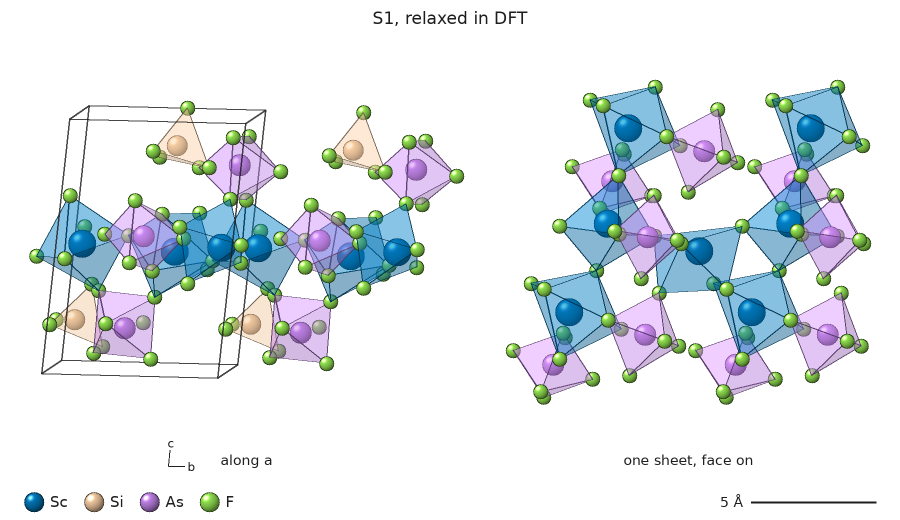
S1, relaxed in DFT, seen along a (left) and as one sheet, face on (right), with its conventional cell outlined. Polyhedra are drawn round Sc, Si and As.

Volume 14.06 Å³/atom. Energy 0.0 meV/atom above DFT's lowest, where the learned potential had 0.0 above its own lowest of these.
On the final k-mesh, 4×3×2, the largest force is 0.034 eV/Å.
The gap is 6.16 eV, and direct.
The valence top lies at k = (0.000, 0.000, 0.000) in the calculated cell's axes, and is 100% F p. Its inverse masses along x, y and z are 0.20, 0.05 and 0.00 per electron mass.
The conduction bottom lies at k = (0.000, 0.000, 0.000) in the calculated cell's axes, and is 40% F p, 31% As s, 16% Sc d and 8% F s. Its inverse masses along x, y and z are 0.34, 0.47 and 0.43 per electron mass.
The relaxation and the bands in r²SCAN+rVV10 took 6808 s on 16 CPU cores (AMD EPYC).
In our DFT code, on that code's own k-mesh, r²SCAN without rVV10 gives a gap of 6.24 eV and the hybrid with 50.5% exact exchange 12.33 eV. That share is 1/ε∞, with ε∞ = 1.98 from r²SCAN's linear response for this state. Adding the shift gives 12.25 eV.
The bands nearest the valence top, in eV from it:
Γ: -0.31 -0.27 -0.21 -0.17 -0.16 -0.11 -0.07 0.00 6.17 6.39 6.50 6.65 6.71 6.85 6.96 7.07
X: -0.31 -0.27 -0.21 -0.18 -0.16 -0.11 -0.06 0.00 6.22 6.45 6.54 6.57 6.68 6.85 6.96 7.07
Y: -0.31 -0.22 -0.21 -0.18 -0.16 -0.11 -0.09 -0.01 6.31 6.46 6.51 6.66 6.83 6.90 6.96 7.00
Z: -0.33 -0.26 -0.18 -0.17 -0.14 -0.12 -0.07 -0.05 6.26 6.42 6.61 6.62 6.70 6.80 6.87 7.13
R: -0.32 -0.25 -0.18 -0.17 -0.15 -0.12 -0.10 -0.06 6.27 6.46 6.53 6.75 6.79 6.89 6.98 7.02
T: -0.31 -0.25 -0.18 -0.18 -0.15 -0.12 -0.10 -0.06 6.27 6.47 6.54 6.75 6.79 6.89 6.98 7.01
U: -0.33 -0.27 -0.18 -0.17 -0.14 -0.12 -0.08 -0.05 6.26 6.50 6.57 6.61 6.70 6.78 6.85 7.13
V: -0.31 -0.22 -0.21 -0.18 -0.16 -0.11 -0.09 -0.01 6.32 6.45 6.50 6.66 6.83 6.90 6.96 7.00
0.2 of the way from Γ to X: -0.31 -0.27 -0.21 -0.17 -0.16 -0.11 -0.07 0.00 6.17 6.39 6.50 6.65 6.71 6.85 6.96 7.07
0.4 of the way from Γ to X: -0.31 -0.27 -0.21 -0.17 -0.16 -0.11 -0.07 0.00 6.19 6.40 6.51 6.64 6.70 6.85 6.96 7.07
0.6 of the way from Γ to X: -0.31 -0.27 -0.21 -0.17 -0.16 -0.11 -0.07 0.00 6.21 6.42 6.51 6.62 6.69 6.85 6.96 7.07
0.8 of the way from Γ to X: -0.31 -0.27 -0.21 -0.18 -0.16 -0.11 -0.06 0.00 6.22 6.44 6.52 6.59 6.68 6.85 6.96 7.07
0.2 of the way from Y to Γ: -0.31 -0.23 -0.21 -0.18 -0.16 -0.11 -0.09 -0.01 6.29 6.45 6.51 6.66 6.82 6.88 6.95 7.01
0.4 of the way from Y to Γ: -0.31 -0.24 -0.21 -0.18 -0.16 -0.11 -0.08 -0.01 6.26 6.43 6.51 6.66 6.79 6.85 6.95 7.03
0.6 of the way from Y to Γ: -0.31 -0.25 -0.21 -0.17 -0.16 -0.11 -0.07 0.00 6.21 6.41 6.51 6.66 6.74 6.84 6.96 7.05
0.8 of the way from Y to Γ: -0.31 -0.26 -0.21 -0.17 -0.16 -0.11 -0.07 0.00 6.18 6.39 6.51 6.65 6.72 6.85 6.96 7.06
0.2 of the way from Γ to Z: -0.32 -0.26 -0.21 -0.17 -0.16 -0.11 -0.07 -0.01 6.18 6.39 6.52 6.65 6.72 6.84 6.94 7.09
0.4 of the way from Γ to Z: -0.32 -0.26 -0.21 -0.17 -0.15 -0.11 -0.07 -0.02 6.21 6.39 6.55 6.64 6.72 6.81 6.91 7.12
0.6 of the way from Γ to Z: -0.33 -0.26 -0.20 -0.17 -0.15 -0.11 -0.07 -0.04 6.24 6.40 6.58 6.62 6.72 6.79 6.89 7.13
0.8 of the way from Γ to Z: -0.33 -0.26 -0.19 -0.17 -0.14 -0.11 -0.07 -0.05 6.26 6.41 6.60 6.62 6.71 6.79 6.88 7.13
0.2 of the way from R to Γ: -0.31 -0.25 -0.19 -0.17 -0.15 -0.12 -0.09 -0.06 6.26 6.46 6.54 6.72 6.81 6.87 6.94 7.05
0.4 of the way from R to Γ: -0.31 -0.26 -0.20 -0.17 -0.15 -0.11 -0.08 -0.05 6.24 6.42 6.56 6.68 6.79 6.84 6.91 7.08
0.6 of the way from R to Γ: -0.31 -0.26 -0.21 -0.17 -0.15 -0.11 -0.07 -0.02 6.21 6.39 6.55 6.66 6.77 6.82 6.92 7.10
0.8 of the way from R to Γ: -0.31 -0.26 -0.21 -0.17 -0.16 -0.11 -0.07 -0.01 6.18 6.39 6.52 6.65 6.73 6.84 6.94 7.09
0.2 of the way from Γ to T: -0.31 -0.26 -0.21 -0.17 -0.16 -0.11 -0.07 -0.01 6.18 6.39 6.52 6.65 6.73 6.84 6.94 7.09
0.4 of the way from Γ to T: -0.31 -0.26 -0.22 -0.17 -0.15 -0.11 -0.07 -0.02 6.20 6.41 6.56 6.65 6.77 6.81 6.92 7.10
0.6 of the way from Γ to T: -0.31 -0.26 -0.20 -0.17 -0.15 -0.11 -0.08 -0.05 6.23 6.43 6.57 6.67 6.79 6.84 6.92 7.08
0.8 of the way from Γ to T: -0.31 -0.25 -0.19 -0.18 -0.15 -0.12 -0.09 -0.06 6.26 6.46 6.55 6.72 6.81 6.87 6.94 7.05
0.2 of the way from U to Γ: -0.33 -0.26 -0.19 -0.18 -0.14 -0.11 -0.07 -0.05 6.26 6.46 6.59 6.61 6.71 6.76 6.86 7.13
0.4 of the way from U to Γ: -0.32 -0.26 -0.20 -0.17 -0.14 -0.11 -0.07 -0.04 6.25 6.42 6.58 6.62 6.71 6.77 6.88 7.13
0.6 of the way from U to Γ: -0.32 -0.26 -0.21 -0.17 -0.15 -0.11 -0.07 -0.02 6.22 6.39 6.55 6.64 6.70 6.81 6.91 7.12
0.8 of the way from U to Γ: -0.32 -0.26 -0.21 -0.17 -0.15 -0.11 -0.07 -0.01 6.18 6.39 6.52 6.65 6.71 6.84 6.94 7.09
0.2 of the way from Γ to V: -0.31 -0.26 -0.21 -0.17 -0.16 -0.11 -0.07 0.00 6.18 6.39 6.50 6.65 6.72 6.85 6.96 7.06
0.4 of the way from Γ to V: -0.31 -0.26 -0.21 -0.18 -0.16 -0.11 -0.07 0.00 6.23 6.40 6.50 6.66 6.75 6.84 6.96 7.05
0.6 of the way from Γ to V: -0.31 -0.24 -0.21 -0.18 -0.16 -0.11 -0.08 -0.01 6.27 6.42 6.50 6.66 6.79 6.85 6.95 7.03
0.8 of the way from Γ to V: -0.31 -0.23 -0.21 -0.18 -0.16 -0.11 -0.09 -0.01 6.31 6.44 6.50 6.66 6.82 6.88 6.95 7.01
The density of states per eV and atom, smeared by 0.1 eV, against the energy in eV from the valence top. An orbital's share counts only what lies in the atoms' spheres. Energies with no states are left out. Columns: total, F p, Si p, Sc d, As s, As p.
-6.0: 0.02 0.01 0.00 0.00 0.00 0.00
-5.8: 0.20 0.13 0.00 0.00 0.00 0.00
-5.6: 0.22 0.14 0.00 0.00 0.00 0.04
-5.4: 0.07 0.05 0.00 0.00 0.00 0.02
-5.2: 0.31 0.20 0.00 0.00 0.00 0.06
-5.0: 0.65 0.42 0.00 0.01 0.00 0.12
-4.8: 0.57 0.36 0.00 0.00 0.00 0.08
-4.6: 0.25 0.16 0.00 0.00 0.00 0.04
-4.4: 0.27 0.18 0.00 0.00 0.00 0.06
-4.2: 0.31 0.21 0.01 0.00 0.00 0.04
-4.0: 0.17 0.12 0.02 0.00 0.00 0.00
-3.8: 0.25 0.17 0.02 0.00 0.00 0.00
-3.6: 0.37 0.26 0.02 0.01 0.00 0.00
-3.4: 0.51 0.36 0.00 0.01 0.00 0.00
-3.2: 0.76 0.54 0.01 0.02 0.00 0.00
-3.0: 1.11 0.81 0.05 0.02 0.00 0.00
-2.8: 0.96 0.71 0.03 0.01 0.00 0.00
-2.6: 0.95 0.71 0.01 0.01 0.00 0.01
-2.4: 0.93 0.71 0.00 0.01 0.00 0.01
-2.2: 0.96 0.75 0.00 0.01 0.00 0.01
-2.0: 1.13 0.88 0.00 0.01 0.00 0.00
-1.8: 1.11 0.88 0.00 0.01 0.00 0.00
-1.6: 1.13 0.90 0.00 0.01 0.00 0.00
-1.4: 1.53 1.24 0.00 0.01 0.00 0.00
-1.2: 1.44 1.18 0.00 0.01 0.00 0.00
-1.0: 1.62 1.35 0.00 0.00 0.00 0.00
-0.8: 1.61 1.36 0.00 0.00 0.00 0.00
-0.6: 1.21 1.03 0.00 0.00 0.00 0.00
-0.4: 0.83 0.71 0.00 0.00 0.00 0.00
-0.2: 1.17 1.00 0.00 0.00 0.00 0.00
0.0: 0.58 0.50 0.00 0.00 0.00 0.00
0.2: 0.02 0.02 0.00 0.00 0.00 0.00
6.0: 0.01 0.00 0.00 0.00 0.00 0.00
6.2: 0.17 0.05 0.00 0.04 0.04 0.00
6.4: 0.34 0.08 0.00 0.11 0.06 0.01
6.6: 0.48 0.08 0.00 0.24 0.05 0.01
6.8: 0.54 0.06 0.00 0.35 0.02 0.00
7.0: 0.43 0.04 0.00 0.30 0.01 0.00
7.2: 0.55 0.06 0.00 0.38 0.01 0.00
7.4: 0.25 0.03 0.00 0.17 0.01 0.00
7.6: 0.22 0.03 0.00 0.14 0.01 0.00
7.8: 0.15 0.02 0.00 0.11 0.00 0.00
8.0: 0.21 0.02 0.00 0.15 0.00 0.00
8.2: 0.17 0.02 0.00 0.12 0.00 0.00
8.4: 0.10 0.01 0.00 0.07 0.00 0.00
8.6: 0.17 0.02 0.00 0.12 0.00 0.00
8.8: 0.21 0.03 0.00 0.15 0.00 0.00
9.0: 0.16 0.02 0.00 0.11 0.00 0.00
9.2: 0.10 0.01 0.00 0.07 0.00 0.00
9.4: 0.06 0.01 0.00 0.05 0.00 0.00
9.6: 0.13 0.02 0.00 0.09 0.00 0.00
9.8: 0.07 0.01 0.00 0.04 0.00 0.00
10.0: 0.12 0.02 0.00 0.01 0.00 0.00
10.2: 0.11 0.02 0.00 0.00 0.00 0.00
10.4: 0.06 0.01 0.00 0.00 0.00 0.00
10.6: 0.08 0.01 0.00 0.00 0.00 0.00
10.8: 0.11 0.02 0.00 0.00 0.00 0.00
11.0: 0.06 0.01 0.00 0.00 0.00 0.00
11.2: 0.15 0.02 0.00 0.00 0.00 0.01
11.4: 0.09 0.01 0.00 0.00 0.00 0.01
11.6: 0.17 0.02 0.00 0.00 0.00 0.01
11.8: 0.18 0.03 0.00 0.00 0.00 0.02
12.0: 0.21 0.04 0.00 0.00 0.00 0.03
12.2: 0.28 0.05 0.00 0.00 0.00 0.05
12.4: 0.37 0.07 0.01 0.00 0.00 0.08
12.6: 0.42 0.08 0.01 0.01 0.00 0.10
12.8: 0.34 0.06 0.01 0.00 0.00 0.07
13.0: 0.34 0.06 0.01 0.00 0.00 0.07
13.2: 0.39 0.07 0.01 0.00 0.00 0.07
13.4: 0.45 0.08 0.02 0.00 0.00 0.08
13.6: 0.41 0.07 0.02 0.00 0.00 0.06
13.8: 0.41 0.07 0.02 0.00 0.00 0.05
14.0: 0.36 0.06 0.02 0.00 0.00 0.04

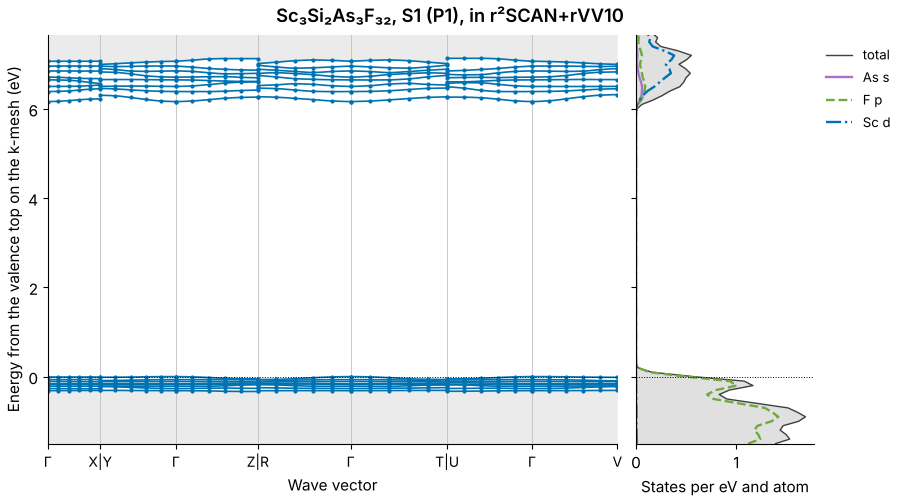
Bands and density of states of S1, in its cell of 40 atoms. The gap is 6.16 eV and direct. The valence top lies at Γ with most weight on F p, and the conduction bottom at Γ with most on F p. Dots are calculated levels and lines join them in order of energy; only 16 bands round the valence top were kept, and any others lie in the grey areas.

S2, an ordered state, has 40 atoms in the cell that was calculated.
Its relaxation, from the learned potential's structure, with the volume in Å³/atom, the pressure in GPa, the largest force in eV/Å and the energy in meV/atom above the last step's:
14.928 +1.91 0.697 +4.00
14.631 +2.34 0.717 +3.70
14.602 +0.29 0.144 +0.15
14.630 -0.12 0.062 +0.16
14.599 -0.12 0.036 +0.04
14.536 -0.09 0.060 +0.05
14.528 0.00 0.023 0.00
Relaxed:
P1; a 7.085, b 7.707, c 11.453, α 76.2, β 77.8, γ 75.8
Sc 0.992 0.166 0.462
Sc 0.354 0.828 0.528
Sc 0.904 0.679 0.483
Si 0.984 0.095 0.884
Si 0.502 0.926 0.160
As 0.512 0.249 0.556
As 0.044 0.541 0.177
As 0.592 0.653 0.809
F 0.291 0.489 0.173
F 0.185 0.061 0.930
F 0.682 0.273 0.417
F 0.368 0.215 0.694
F 0.034 0.645 0.311
F 0.629 0.746 0.445
F 0.167 0.675 0.527
F 0.774 0.667 0.662
F 0.515 0.468 0.565
F 0.262 0.023 0.391
F 0.520 0.022 0.542
F 0.320 0.321 0.474
F 0.121 0.008 0.602
F 0.977 0.254 0.770
F 0.810 0.151 0.987
F 0.961 0.919 0.848
F 0.603 0.853 0.041
F 0.341 0.101 0.129
F 0.732 0.159 0.619
F 0.403 0.775 0.253
F 0.935 0.409 0.512
F 0.904 0.948 0.441
F 0.405 0.730 0.703
F 0.589 0.879 0.791
F 0.592 0.439 0.793
F 0.784 0.582 0.887
F 0.406 0.652 0.929
F 0.657 0.973 0.220
F 0.040 0.753 0.090
F 0.041 0.324 0.290
F 0.047 0.432 0.064
F 0.792 0.579 0.216
Sc has 6 or 7 F at 1.98–2.29 Å; Si has 4 F at 1.56–1.57 Å; As has 6 F at 1.69–1.90 Å.
By those neighbours, the Sc polyhedra share corners and edges with one another and form sheets; no two Si share an anion; no two As share an anion. All the bonds between cations and anions together form isolated groups and sheets.

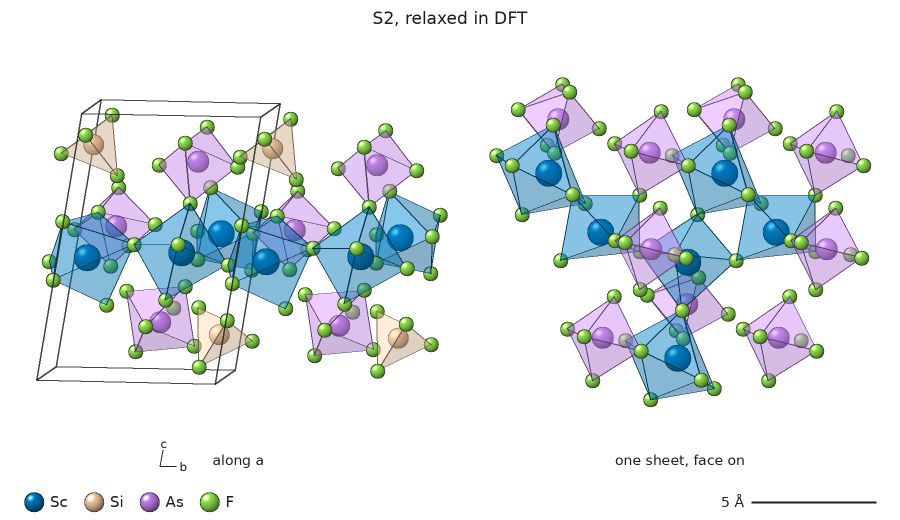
S2, relaxed in DFT, seen along a (left) and as one sheet, face on (right), with its conventional cell outlined. Polyhedra are drawn round Sc, Si and As.

Volume 14.53 Å³/atom. Energy +2.3 meV/atom above DFT's lowest, where the learned potential had +0.1 above its own lowest of these.
On the final k-mesh, 4×3×2, the largest force is 0.023 eV/Å.
The gap is 6.18 eV, and direct.
The valence top lies at k = (0.000, 0.000, 0.000) in the calculated cell's axes, and is 100% F p. Its inverse masses along x, y and z are 0.01, 0.05 and 0.01 per electron mass.
The conduction bottom lies at k = (0.000, 0.000, 0.000) in the calculated cell's axes, and is 42% F p, 33% As s, 11% Sc d and 9% F s. Its inverse masses along x, y and z are 0.35, 0.38 and 0.57 per electron mass.
The relaxation and the bands in r²SCAN+rVV10 took 1839 s on 16 CPU cores (AMD EPYC).
In our DFT code, on that code's own k-mesh, r²SCAN without rVV10 gives a gap of 6.25 eV and the hybrid with 50.5% exact exchange 12.39 eV. That share is 1/ε∞, with ε∞ = 1.98 from r²SCAN's linear response for S1, since this one's own ε∞ wasn't calculated. Adding the shift gives 12.31 eV.
The density of states per eV and atom, smeared by 0.1 eV, against the energy in eV from the valence top. An orbital's share counts only what lies in the atoms' spheres. Energies with no states are left out. Columns: total, F p, Si s, Si p, Sc d, As s, As p.
-5.8: 0.09 0.06 0.00 0.00 0.00 0.00 0.02
-5.6: 0.16 0.10 0.00 0.00 0.00 0.00 0.03
-5.4: 0.13 0.08 0.00 0.00 0.00 0.00 0.03
-5.2: 0.53 0.33 0.05 0.00 0.00 0.00 0.07
-5.0: 0.60 0.38 0.05 0.00 0.00 0.00 0.07
-4.8: 0.45 0.29 0.01 0.00 0.00 0.00 0.08
-4.6: 0.29 0.19 0.00 0.00 0.00 0.00 0.06
-4.4: 0.20 0.13 0.00 0.00 0.00 0.00 0.04
-4.2: 0.31 0.20 0.00 0.00 0.00 0.00 0.07
-4.0: 0.01 0.01 0.00 0.00 0.00 0.00 0.00
-3.8: 0.08 0.06 0.00 0.00 0.00 0.00 0.00
-3.6: 0.54 0.38 0.00 0.01 0.01 0.00 0.00
-3.4: 0.92 0.65 0.00 0.05 0.02 0.00 0.00
-3.2: 1.14 0.82 0.00 0.07 0.02 0.00 0.00
-3.0: 0.74 0.54 0.00 0.03 0.01 0.00 0.00
-2.8: 0.72 0.53 0.00 0.00 0.02 0.00 0.00
-2.6: 0.87 0.65 0.00 0.00 0.02 0.00 0.01
-2.4: 0.96 0.73 0.00 0.00 0.01 0.00 0.01
-2.2: 0.89 0.69 0.00 0.00 0.01 0.00 0.01
-2.0: 1.07 0.84 0.00 0.00 0.01 0.00 0.01
-1.8: 1.29 1.02 0.00 0.00 0.01 0.00 0.00
-1.6: 1.46 1.17 0.00 0.00 0.01 0.00 0.00
-1.4: 1.50 1.22 0.00 0.00 0.01 0.00 0.00
-1.2: 1.28 1.05 0.00 0.00 0.01 0.00 0.00
-1.0: 1.59 1.33 0.00 0.00 0.00 0.00 0.00
-0.8: 1.49 1.25 0.00 0.00 0.00 0.00 0.00
-0.6: 1.28 1.09 0.00 0.00 0.00 0.00 0.00
-0.4: 1.19 1.02 0.00 0.00 0.00 0.00 0.00
-0.2: 0.80 0.69 0.00 0.00 0.00 0.00 0.00
0.0: 0.61 0.53 0.00 0.00 0.00 0.00 0.00
0.2: 0.03 0.03 0.00 0.00 0.00 0.00 0.00
6.0: 0.01 0.00 0.00 0.00 0.00 0.00 0.00
6.2: 0.20 0.06 0.00 0.00 0.04 0.05 0.00
6.4: 0.40 0.09 0.00 0.00 0.15 0.06 0.01
6.6: 0.52 0.08 0.00 0.00 0.28 0.04 0.01
6.8: 0.52 0.05 0.00 0.00 0.34 0.02 0.00
7.0: 0.53 0.06 0.00 0.00 0.36 0.02 0.00
7.2: 0.44 0.05 0.00 0.00 0.30 0.01 0.00
7.4: 0.29 0.03 0.00 0.00 0.20 0.01 0.00
7.6: 0.08 0.01 0.00 0.00 0.05 0.00 0.00
7.8: 0.10 0.01 0.00 0.00 0.07 0.00 0.00
8.0: 0.15 0.01 0.00 0.00 0.11 0.00 0.00
8.2: 0.12 0.01 0.00 0.00 0.09 0.00 0.00
8.4: 0.19 0.02 0.00 0.00 0.14 0.00 0.00
8.6: 0.18 0.02 0.00 0.00 0.13 0.00 0.00
8.8: 0.18 0.02 0.00 0.00 0.13 0.00 0.00
9.0: 0.20 0.03 0.00 0.00 0.14 0.00 0.00
9.2: 0.13 0.02 0.00 0.00 0.09 0.00 0.00
9.4: 0.08 0.01 0.00 0.00 0.06 0.00 0.00
9.6: 0.13 0.02 0.00 0.00 0.09 0.00 0.00
9.8: 0.09 0.01 0.00 0.00 0.03 0.00 0.00
10.0: 0.12 0.02 0.01 0.00 0.01 0.00 0.00
10.2: 0.07 0.01 0.00 0.00 0.00 0.00 0.00
10.4: 0.10 0.01 0.01 0.00 0.00 0.00 0.00
10.6: 0.11 0.01 0.01 0.00 0.00 0.00 0.00
10.8: 0.06 0.01 0.00 0.00 0.00 0.00 0.00
11.0: 0.08 0.01 0.00 0.00 0.00 0.00 0.00
11.2: 0.11 0.01 0.00 0.00 0.00 0.00 0.00
11.4: 0.18 0.02 0.00 0.00 0.00 0.00 0.01
11.6: 0.19 0.03 0.00 0.00 0.00 0.00 0.01
11.8: 0.19 0.03 0.00 0.00 0.00 0.00 0.02
12.0: 0.21 0.03 0.00 0.00 0.00 0.00 0.03
12.2: 0.31 0.05 0.00 0.00 0.00 0.00 0.05
12.4: 0.36 0.06 0.00 0.00 0.00 0.00 0.08
12.6: 0.40 0.07 0.00 0.00 0.01 0.00 0.09
12.8: 0.37 0.07 0.00 0.01 0.00 0.00 0.08
13.0: 0.40 0.07 0.00 0.01 0.00 0.00 0.08
13.2: 0.40 0.07 0.00 0.01 0.00 0.00 0.07
13.4: 0.41 0.07 0.00 0.02 0.00 0.00 0.06
13.6: 0.42 0.07 0.00 0.02 0.00 0.00 0.06
13.8: 0.36 0.06 0.00 0.02 0.00 0.00 0.04
14.0: 0.39 0.07 0.00 0.03 0.00 0.00 0.04

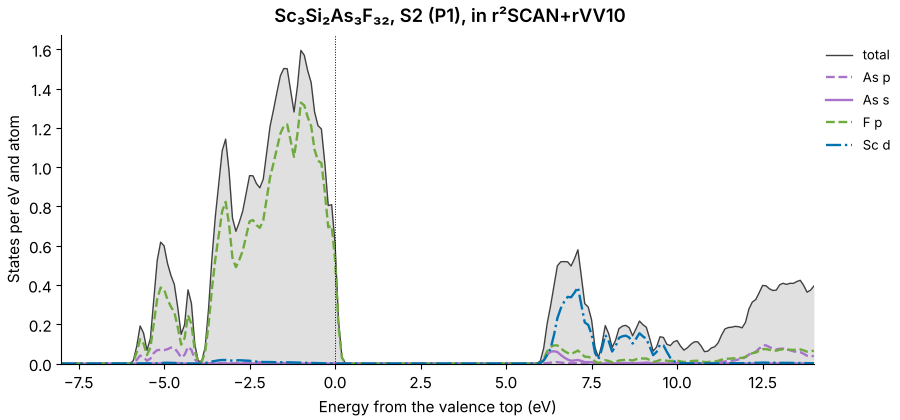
Density of states of S2, smeared by 0.1 eV. The gap on the k-mesh is 6.18 eV. The valence top has most weight on F p, and the conduction bottom on F p. No bands along a path were calculated for this cell of 40 atoms.

S20, an ordered state, has 40 atoms in the cell that was calculated.
Its relaxation, from the learned potential's structure, with the volume in Å³/atom, the pressure in GPa, the largest force in eV/Å and the energy in meV/atom above the last step's:
14.969 +1.88 0.701 +4.28
14.672 +2.32 0.719 +3.88
14.480 +0.37 0.217 +0.36
14.569 -0.20 0.180 +0.62
14.544 -0.05 0.121 +0.25
14.524 -0.23 0.132 +0.20
14.476 +0.11 0.033 +0.04
14.525 -0.03 0.018 0.00
Relaxed:
P1; a 7.071, b 7.661, c 11.290, α 98.6, β 92.4, γ 105.4
Sc 0.050 0.142 0.547
Sc 0.659 0.802 0.477
Sc 0.132 0.662 0.535
Si 0.906 0.015 0.061
Si 0.428 0.092 0.885
As 0.501 0.236 0.456
As 0.069 0.496 0.832
As 0.286 0.644 0.211
F 0.820 0.436 0.809
F 0.834 0.945 0.925
F 0.497 0.006 0.469
F 0.495 0.458 0.446
F 0.065 0.627 0.704
F 0.425 0.726 0.572
F 0.853 0.658 0.485
F 0.190 0.686 0.363
F 0.383 0.256 0.592
F 0.488 0.294 0.952
F 0.599 0.214 0.322
F 0.724 0.307 0.541
F 0.868 0.992 0.406
F 0.823 0.180 0.109
F 0.136 0.080 0.076
F 0.832 0.859 0.136
F 0.453 0.958 0.972
F 0.558 0.072 0.777
F 0.157 0.932 0.572
F 0.814 0.982 0.615
F 0.256 0.145 0.391
F 0.059 0.298 0.713
F 0.528 0.712 0.304
F 0.321 0.873 0.214
F 0.268 0.428 0.240
F 0.051 0.587 0.150
F 0.402 0.615 0.085
F 0.210 0.039 0.829
F 0.080 0.692 0.928
F 0.092 0.392 0.497
F 0.071 0.358 0.936
F 0.317 0.551 0.823
Sc has 6 or 7 F at 1.98–2.33 Å; Si has 4 F at 1.56–1.57 Å; As has 6 F at 1.69–1.89 Å.
By those neighbours, the Sc polyhedra share corners and edges with one another and form sheets; no two Si share an anion; no two As share an anion. All the bonds between cations and anions together form isolated groups and sheets.

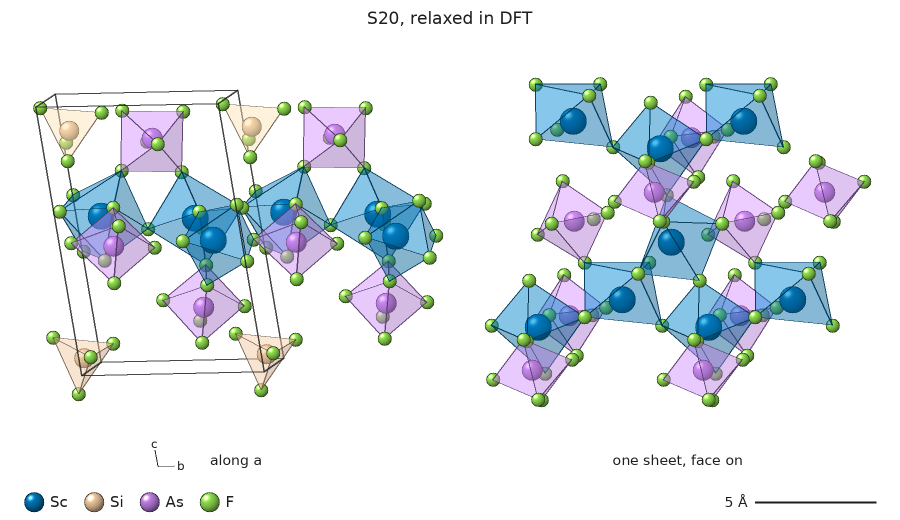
S20, relaxed in DFT, seen along a (left) and as one sheet, face on (right), with its conventional cell outlined. Polyhedra are drawn round Sc, Si and As.

Volume 14.52 Å³/atom. Energy +4.4 meV/atom above DFT's lowest, where the learned potential had +2.0 above its own lowest of these.
On the final k-mesh, 4×3×2, the largest force is 0.021 eV/Å.
The gap is 6.09 eV, and direct to within 0.005 eV.
The valence top lies at k = (0.000, 0.000, 0.500) in the calculated cell's axes, and is 100% F p. Its inverse masses along x, y and z are 0.02, 0.07 and 0.00 per electron mass.
The conduction bottom lies at k = (0.000, 0.000, 0.000) in the calculated cell's axes, and is 44% F p, 34% As s, 9% F s and 8% Sc d. Its inverse masses along x, y and z are 0.27, 0.34 and 0.34 per electron mass.
The relaxation and the bands in r²SCAN+rVV10 took 3732 s on 16 CPU cores (AMD EPYC).
In our DFT code, on that code's own k-mesh, r²SCAN without rVV10 gives a gap of 6.16 eV and the hybrid with 50.5% exact exchange 12.30 eV. That share is 1/ε∞, with ε∞ = 1.98 from r²SCAN's linear response for S1, since this one's own ε∞ wasn't calculated. Adding the shift gives 12.22 eV.
The density of states per eV and atom, smeared by 0.1 eV, against the energy in eV from the valence top. An orbital's share counts only what lies in the atoms' spheres. Energies with no states are left out. Columns: total, F p, Si s, Si p, Sc d, As s, As p.
-6.0: 0.02 0.01 0.00 0.00 0.00 0.00 0.00
-5.8: 0.20 0.13 0.00 0.00 0.00 0.00 0.04
-5.6: 0.04 0.03 0.00 0.00 0.00 0.00 0.01
-5.4: 0.20 0.13 0.00 0.00 0.00 0.00 0.04
-5.2: 0.60 0.38 0.04 0.00 0.00 0.00 0.09
-5.0: 0.62 0.39 0.06 0.00 0.00 0.00 0.07
-4.8: 0.44 0.28 0.01 0.00 0.00 0.00 0.08
-4.6: 0.14 0.09 0.00 0.00 0.00 0.00 0.03
-4.4: 0.26 0.17 0.00 0.00 0.00 0.00 0.06
-4.2: 0.22 0.15 0.00 0.00 0.00 0.00 0.05
-4.0: 0.01 0.01 0.00 0.00 0.00 0.00 0.00
-3.8: 0.16 0.11 0.00 0.00 0.00 0.00 0.00
-3.6: 0.50 0.36 0.00 0.01 0.01 0.00 0.00
-3.4: 0.89 0.64 0.00 0.05 0.02 0.00 0.00
-3.2: 1.18 0.85 0.00 0.08 0.02 0.00 0.00
-3.0: 0.84 0.61 0.00 0.04 0.01 0.00 0.00
-2.8: 0.78 0.57 0.00 0.00 0.02 0.00 0.00
-2.6: 0.86 0.65 0.00 0.00 0.02 0.00 0.01
-2.4: 0.87 0.67 0.00 0.00 0.01 0.00 0.01
-2.2: 1.00 0.78 0.00 0.00 0.01 0.00 0.00
-2.0: 1.15 0.90 0.00 0.00 0.01 0.00 0.00
-1.8: 1.27 1.00 0.00 0.00 0.01 0.00 0.00
-1.6: 1.58 1.26 0.00 0.00 0.01 0.00 0.00
-1.4: 1.40 1.14 0.00 0.00 0.01 0.00 0.00
-1.2: 1.38 1.14 0.00 0.00 0.00 0.00 0.00
-1.0: 1.41 1.18 0.00 0.00 0.00 0.00 0.00
-0.8: 1.41 1.18 0.00 0.00 0.00 0.00 0.00
-0.6: 1.48 1.26 0.00 0.00 0.00 0.00 0.00
-0.4: 1.15 0.98 0.00 0.00 0.00 0.00 0.00
-0.2: 0.74 0.64 0.00 0.00 0.00 0.00 0.00
0.0: 0.42 0.36 0.00 0.00 0.00 0.00 0.00
0.2: 0.02 0.02 0.00 0.00 0.00 0.00 0.00
6.0: 0.07 0.03 0.00 0.00 0.01 0.02 0.00
6.2: 0.20 0.07 0.00 0.00 0.03 0.05 0.00
6.4: 0.42 0.09 0.00 0.00 0.17 0.06 0.01
6.6: 0.49 0.06 0.00 0.00 0.28 0.03 0.00
6.8: 0.50 0.05 0.00 0.00 0.33 0.02 0.00
7.0: 0.54 0.06 0.00 0.00 0.36 0.02 0.00
7.2: 0.46 0.05 0.00 0.00 0.31 0.02 0.00
7.4: 0.29 0.03 0.00 0.00 0.19 0.01 0.00
7.6: 0.04 0.01 0.00 0.00 0.03 0.00 0.00
7.8: 0.10 0.01 0.00 0.00 0.08 0.00 0.00
8.0: 0.16 0.01 0.00 0.00 0.12 0.00 0.00
8.2: 0.15 0.01 0.00 0.00 0.11 0.00 0.00
8.4: 0.19 0.02 0.00 0.00 0.14 0.00 0.00
8.6: 0.16 0.02 0.00 0.00 0.11 0.00 0.00
8.8: 0.19 0.02 0.00 0.00 0.14 0.00 0.00
9.0: 0.13 0.02 0.00 0.00 0.09 0.00 0.00
9.2: 0.15 0.02 0.00 0.00 0.10 0.00 0.00
9.4: 0.10 0.01 0.00 0.00 0.07 0.00 0.00
9.6: 0.15 0.02 0.00 0.00 0.10 0.00 0.00
9.8: 0.12 0.02 0.01 0.00 0.02 0.00 0.00
10.0: 0.09 0.01 0.01 0.00 0.00 0.00 0.00
10.2: 0.06 0.01 0.00 0.00 0.00 0.00 0.00
10.4: 0.10 0.01 0.00 0.00 0.00 0.00 0.00
10.6: 0.11 0.01 0.00 0.00 0.00 0.00 0.00
10.8: 0.12 0.02 0.00 0.00 0.00 0.00 0.00
11.0: 0.09 0.01 0.00 0.00 0.00 0.00 0.00
11.2: 0.10 0.01 0.00 0.00 0.00 0.00 0.00
11.4: 0.16 0.02 0.00 0.00 0.00 0.00 0.01
11.6: 0.15 0.02 0.00 0.00 0.00 0.00 0.01
11.8: 0.19 0.03 0.00 0.00 0.00 0.00 0.03
12.0: 0.26 0.04 0.00 0.00 0.00 0.00 0.04
12.2: 0.35 0.06 0.00 0.00 0.01 0.00 0.07
12.4: 0.43 0.08 0.00 0.00 0.01 0.00 0.10
12.6: 0.38 0.07 0.00 0.01 0.00 0.00 0.09
12.8: 0.34 0.06 0.00 0.01 0.00 0.00 0.06
13.0: 0.38 0.07 0.00 0.01 0.00 0.00 0.07
13.2: 0.37 0.07 0.00 0.01 0.00 0.00 0.06
13.4: 0.39 0.07 0.00 0.02 0.00 0.00 0.06
13.6: 0.39 0.07 0.00 0.01 0.00 0.00 0.06
13.8: 0.40 0.07 0.00 0.02 0.00 0.00 0.05
14.0: 0.36 0.06 0.00 0.02 0.00 0.00 0.03

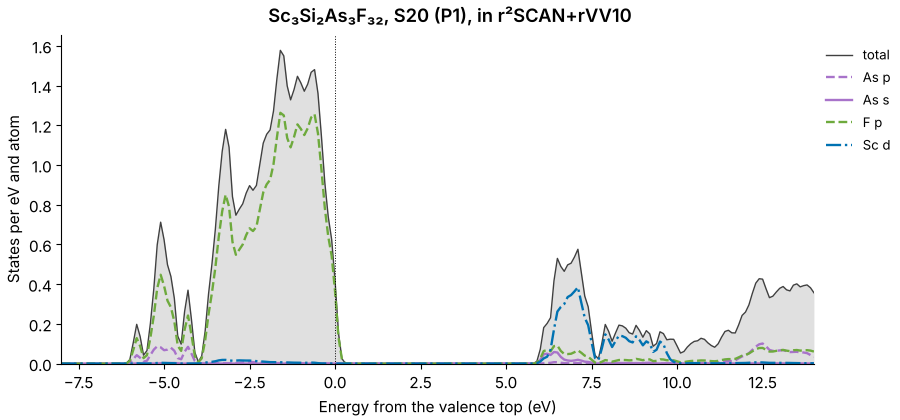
Density of states of S20, smeared by 0.1 eV. The gap on the k-mesh is 6.09 eV. The valence top has most weight on F p, and the conduction bottom on F p. No bands along a path were calculated for this cell of 40 atoms.

S224, an ordered state, has 40 atoms in the cell that was calculated.
Relaxed:
P-1; a 6.728, b 9.220, c 10.353, α 78.2, β 86.5, γ 76.1
Sc 2i 0.947 0.599 0.614
Sc 1h 0.500 0.500 0.500
Si 2i 0.164 0.241 0.094
As 2i 0.679 0.330 0.845
As 1b 0.000 0.000 0.500
F 2i 0.378 0.206 0.159
F 2i 0.251 0.576 0.608
F 2i 0.991 0.615 0.417
F 2i 0.539 0.195 0.887
F 2i 0.750 0.322 0.002
F 2i 0.007 0.305 0.204
F 2i 0.389 0.650 0.329
F 2i 0.906 0.021 0.346
F 2i 0.779 0.118 0.543
F 2i 0.114 0.162 0.442
F 2i 0.528 0.523 0.148
F 2i 0.146 0.370 0.970
F 2i 0.896 0.204 0.813
F 2i 0.821 0.481 0.787
F 2i 0.884 0.905 0.934
F 2i 0.348 0.365 0.440
Sc has 6 or 7 F at 1.99–2.31 Å; Si has 4 F at 1.55–1.60 Å; As has 6 F at 1.70–1.86 Å.
By those neighbours, the Sc polyhedra share corners and edges with one another and form chains; no two Si share an anion; no two As share an anion. All the bonds between cations and anions together form sheets.
Volume 15.26 Å³/atom. Energy +11.3 meV/atom above DFT's lowest, where the learned potential had +9.4 above its own lowest of these.
On the final k-mesh, 4×3×3, the largest force is 0.033 eV/Å.
The gap is 5.95 eV, and direct.
The valence top lies at k = (0.000, 0.000, 0.000) in the calculated cell's axes, and is 100% F p. Its inverse masses along x, y and z are 0.00, 0.01 and 0.00 per electron mass.
The conduction bottom lies at k = (0.000, 0.000, 0.000) in the calculated cell's axes, and is 37% F p, 29% As s, 20% Sc d and 8% F s. Its inverse masses along x, y and z are 0.29, 0.44 and 0.81 per electron mass.
The relaxation and the bands in r²SCAN+rVV10 took 4184 s on 16 CPU cores (AMD EPYC).
In our DFT code, on that code's own k-mesh, r²SCAN without rVV10 gives a gap of 6.02 eV and the hybrid with 50.5% exact exchange 12.21 eV. That share is 1/ε∞, with ε∞ = 1.98 from r²SCAN's linear response for S1, since this one's own ε∞ wasn't calculated. Adding the shift gives 12.14 eV.

S3, an ordered state, has 40 atoms in the cell that was calculated.
Its relaxation, from the learned potential's structure, with the volume in Å³/atom, the pressure in GPa, the largest force in eV/Å and the energy in meV/atom above the last step's:
14.391 +1.95 0.701 +4.17
14.105 +2.39 0.719 +3.80
14.028 +0.19 0.114 +0.34
14.003 -0.11 0.107 +0.33
13.982 -0.03 0.060 +0.11
14.000 -0.27 0.181 +0.25
14.003 -0.09 0.017 0.00
Relaxed:
P1; a 7.359, b 7.533, c 11.162, α 76.5, β 71.7, γ 75.2
Sc 0.845 0.931 0.508
Sc 0.213 0.580 0.471
Sc 0.333 0.047 0.469
Si 0.033 0.044 0.156
Si 0.942 0.608 0.912
As 0.703 0.471 0.530
As 0.408 0.953 0.799
As 0.413 0.389 0.158
F 0.491 0.720 0.808
F 0.238 0.918 0.151
F 0.703 0.371 0.683
F 0.702 0.571 0.377
F 0.329 0.938 0.657
F 0.293 0.299 0.512
F 0.341 0.804 0.421
F 0.335 0.192 0.288
F 0.443 0.516 0.576
F 0.862 0.604 0.059
F 0.962 0.438 0.486
F 0.690 0.691 0.567
F 0.019 0.769 0.381
F 0.884 0.935 0.149
F 0.049 0.217 0.048
F 0.957 0.117 0.289
F 0.170 0.545 0.873
F 0.888 0.812 0.842
F 0.712 0.256 0.492
F 0.016 0.707 0.606
F 0.623 0.000 0.426
F 0.044 0.057 0.518
F 0.360 0.521 0.290
F 0.170 0.460 0.168
F 0.638 0.306 0.185
F 0.454 0.248 0.050
F 0.477 0.578 0.052
F 0.852 0.476 0.868
F 0.180 0.930 0.895
F 0.646 0.976 0.679
F 0.501 0.971 0.915
F 0.340 0.187 0.757
Sc has 6 or 7 F at 1.97–2.31 Å (uncounted ones from 2.38); Si has 4 F at 1.55–1.59 Å; As has 6 F at 1.69–1.89 Å.
By those neighbours, the Sc polyhedra share corners and edges with one another and form sheets; no two Si share an anion; no two As share an anion. All the bonds between cations and anions together form isolated groups and sheets.

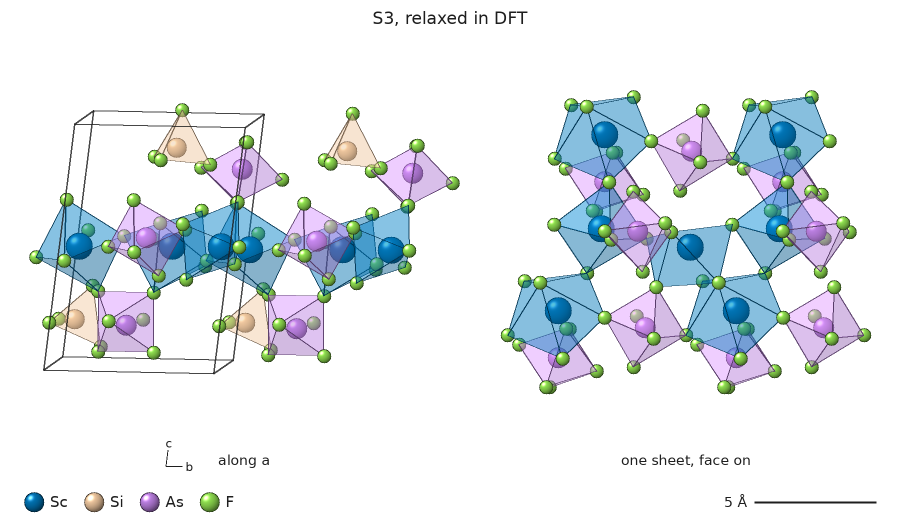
S3, relaxed in DFT, seen along a (left) and as one sheet, face on (right), with its conventional cell outlined. Polyhedra are drawn round Sc, Si and As.

Volume 14.00 Å³/atom. Energy +0.3 meV/atom above DFT's lowest, where the learned potential had +0.2 above its own lowest of these.
On the final k-mesh, 4×3×3, the largest force is 0.019 eV/Å.
The gap is 6.08 eV, and the smallest direct one 6.08 eV.
The valence top lies at k = (0.000, 0.333, 0.000) in the calculated cell's axes, and is 100% F p. Its inverse masses along x, y and z are 0.13, 0.02 and 0.02 per electron mass.
The conduction bottom lies at k = (0.000, 0.000, 0.000) in the calculated cell's axes, and is 36% F p, 28% As s, 24% Sc d and 7% F s. Its inverse masses along x, y and z are 0.29, 0.40 and 0.19 per electron mass.
The relaxation and the bands in r²SCAN+rVV10 took 4443 s on 16 CPU cores (AMD EPYC).
In our DFT code, on that code's own k-mesh, r²SCAN without rVV10 gives a gap of 6.13 eV and the hybrid with 50.5% exact exchange 12.29 eV. That share is 1/ε∞, with ε∞ = 1.98 from r²SCAN's linear response for S1, since this one's own ε∞ wasn't calculated. Adding the shift gives 12.23 eV.
The density of states per eV and atom, smeared by 0.1 eV, against the energy in eV from the valence top. An orbital's share counts only what lies in the atoms' spheres. Energies with no states are left out. Columns: total, F p, Si p, Sc d, As s, As p.
-6.0: 0.04 0.02 0.00 0.00 0.00 0.00
-5.8: 0.28 0.18 0.00 0.00 0.00 0.03
-5.6: 0.37 0.24 0.00 0.00 0.00 0.07
-5.4: 0.06 0.04 0.00 0.00 0.00 0.01
-5.2: 0.06 0.04 0.00 0.00 0.00 0.01
-5.0: 0.48 0.31 0.00 0.00 0.00 0.08
-4.8: 0.66 0.42 0.00 0.00 0.00 0.11
-4.6: 0.33 0.21 0.00 0.00 0.00 0.07
-4.4: 0.29 0.19 0.00 0.00 0.00 0.06
-4.2: 0.31 0.21 0.01 0.00 0.00 0.04
-4.0: 0.19 0.14 0.02 0.00 0.00 0.00
-3.8: 0.29 0.20 0.02 0.00 0.00 0.00
-3.6: 0.49 0.35 0.02 0.01 0.00 0.00
-3.4: 0.41 0.30 0.00 0.01 0.00 0.00
-3.2: 0.84 0.60 0.02 0.02 0.00 0.00
-3.0: 1.09 0.79 0.05 0.01 0.00 0.00
-2.8: 0.96 0.71 0.02 0.02 0.00 0.00
-2.6: 0.93 0.70 0.00 0.01 0.00 0.01
-2.4: 0.96 0.74 0.00 0.01 0.00 0.01
-2.2: 1.01 0.79 0.00 0.01 0.00 0.00
-2.0: 1.16 0.92 0.00 0.01 0.00 0.00
-1.8: 1.05 0.84 0.00 0.01 0.00 0.00
-1.6: 1.07 0.85 0.00 0.01 0.00 0.00
-1.4: 1.47 1.19 0.00 0.01 0.00 0.00
-1.2: 1.58 1.30 0.00 0.01 0.00 0.00
-1.0: 1.63 1.36 0.00 0.00 0.00 0.00
-0.8: 1.55 1.31 0.00 0.00 0.00 0.00
-0.6: 1.22 1.04 0.00 0.00 0.00 0.00
-0.4: 0.87 0.74 0.00 0.00 0.00 0.00
-0.2: 1.14 0.98 0.00 0.00 0.00 0.00
0.0: 0.43 0.37 0.00 0.00 0.00 0.00
0.2: 0.02 0.02 0.00 0.00 0.00 0.00
6.0: 0.06 0.02 0.00 0.02 0.01 0.00
6.2: 0.21 0.06 0.00 0.06 0.04 0.00
6.4: 0.31 0.07 0.00 0.11 0.05 0.01
6.6: 0.53 0.08 0.00 0.30 0.04 0.01
6.8: 0.53 0.05 0.00 0.35 0.02 0.00
7.0: 0.55 0.06 0.00 0.36 0.02 0.00
7.2: 0.36 0.04 0.00 0.23 0.01 0.00
7.4: 0.20 0.02 0.00 0.14 0.01 0.00
7.6: 0.24 0.02 0.00 0.17 0.00 0.00
7.8: 0.24 0.02 0.00 0.18 0.00 0.00
8.0: 0.18 0.02 0.00 0.13 0.00 0.00
8.2: 0.09 0.01 0.00 0.07 0.00 0.00
8.4: 0.11 0.01 0.00 0.08 0.00 0.00
8.6: 0.14 0.01 0.00 0.10 0.00 0.00
8.8: 0.20 0.03 0.00 0.15 0.00 0.00
9.0: 0.22 0.03 0.00 0.15 0.01 0.00
9.2: 0.07 0.01 0.00 0.05 0.00 0.00
9.4: 0.02 0.00 0.00 0.01 0.00 0.00
9.6: 0.19 0.02 0.00 0.13 0.00 0.00
9.8: 0.09 0.01 0.00 0.04 0.00 0.00
10.0: 0.12 0.02 0.00 0.01 0.00 0.00
10.2: 0.09 0.01 0.00 0.00 0.00 0.00
10.4: 0.07 0.01 0.00 0.00 0.00 0.00
10.6: 0.11 0.01 0.00 0.00 0.00 0.00
10.8: 0.07 0.01 0.00 0.00 0.00 0.00
11.0: 0.05 0.01 0.00 0.00 0.00 0.00
11.2: 0.14 0.02 0.00 0.00 0.00 0.01
11.4: 0.10 0.01 0.00 0.00 0.00 0.01
11.6: 0.20 0.03 0.00 0.00 0.00 0.02
11.8: 0.20 0.03 0.00 0.00 0.00 0.03
12.0: 0.26 0.04 0.00 0.00 0.00 0.05
12.2: 0.31 0.06 0.00 0.00 0.00 0.06
12.4: 0.34 0.06 0.00 0.00 0.00 0.07
12.6: 0.36 0.07 0.01 0.00 0.00 0.07
12.8: 0.35 0.06 0.01 0.00 0.00 0.07
13.0: 0.35 0.06 0.01 0.00 0.00 0.07
13.2: 0.38 0.07 0.02 0.00 0.00 0.06
13.4: 0.42 0.07 0.02 0.00 0.00 0.06
13.6: 0.41 0.07 0.02 0.00 0.00 0.06
13.8: 0.42 0.07 0.02 0.00 0.00 0.06
14.0: 0.38 0.06 0.02 0.00 0.00 0.04

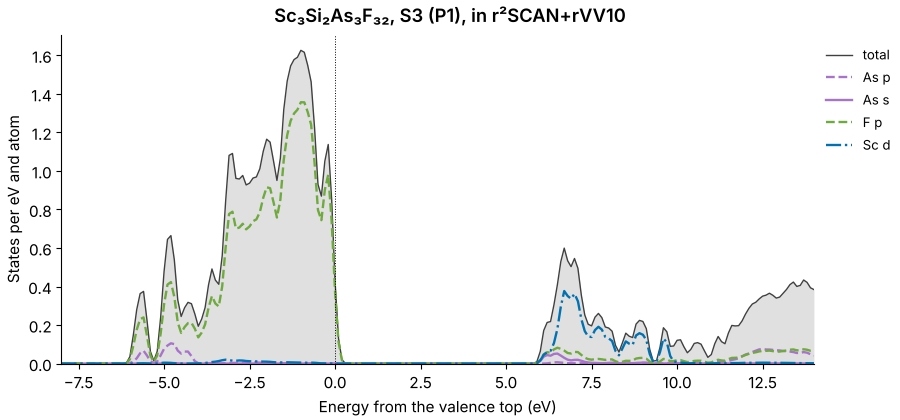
Density of states of S3, smeared by 0.1 eV. The gap on the k-mesh is 6.08 eV. The valence top has most weight on F p, and the conduction bottom on F p. No bands along a path were calculated for this cell of 40 atoms.

S4, an ordered state, has 40 atoms in the cell that was calculated.
Its relaxation, from the learned potential's structure, with the volume in Å³/atom, the pressure in GPa, the largest force in eV/Å and the energy in meV/atom above the last step's:
15.065 +1.89 0.697 +3.94
14.766 +2.30 0.710 +3.59
14.689 +0.20 0.116 +0.19
14.662 -0.03 0.081 +0.22
14.664 -0.04 0.040 0.00
Relaxed:
P1; a 7.305, b 7.499, c 11.823, α 72.6, β 74.1, γ 76.7
Sc 0.038 0.182 0.478
Sc 0.363 0.805 0.522
Sc 0.904 0.720 0.474
Si 0.002 0.108 0.861
Si 0.484 0.882 0.178
As 0.496 0.251 0.549
As 0.043 0.576 0.185
As 0.583 0.612 0.797
F 0.287 0.564 0.152
F 0.101 0.197 0.927
F 0.610 0.270 0.400
F 0.382 0.235 0.696
F 0.046 0.695 0.303
F 0.645 0.789 0.438
F 0.156 0.673 0.524
F 0.764 0.700 0.653
F 0.503 0.491 0.528
F 0.294 0.039 0.396
F 0.488 0.011 0.570
F 0.271 0.309 0.506
F 0.120 0.966 0.607
F 0.994 0.241 0.731
F 0.791 0.086 0.933
F 0.119 0.912 0.845
F 0.585 0.769 0.081
F 0.296 0.011 0.145
F 0.723 0.180 0.589
F 0.422 0.740 0.307
F 0.917 0.442 0.503
F 0.932 0.995 0.432
F 0.409 0.689 0.696
F 0.540 0.839 0.808
F 0.632 0.406 0.753
F 0.765 0.544 0.872
F 0.403 0.541 0.916
F 0.622 0.001 0.191
F 0.004 0.797 0.093
F 0.082 0.349 0.299
F 0.042 0.456 0.085
F 0.803 0.578 0.253
Sc has 6 or 7 F at 1.97–2.33 Å; Si has 4 F at 1.56–1.59 Å; As has 6 F at 1.69–1.89 Å.
By those neighbours, the Sc polyhedra share corners and edges with one another and form sheets; no two Si share an anion; no two As share an anion. All the bonds between cations and anions together form isolated groups and sheets.

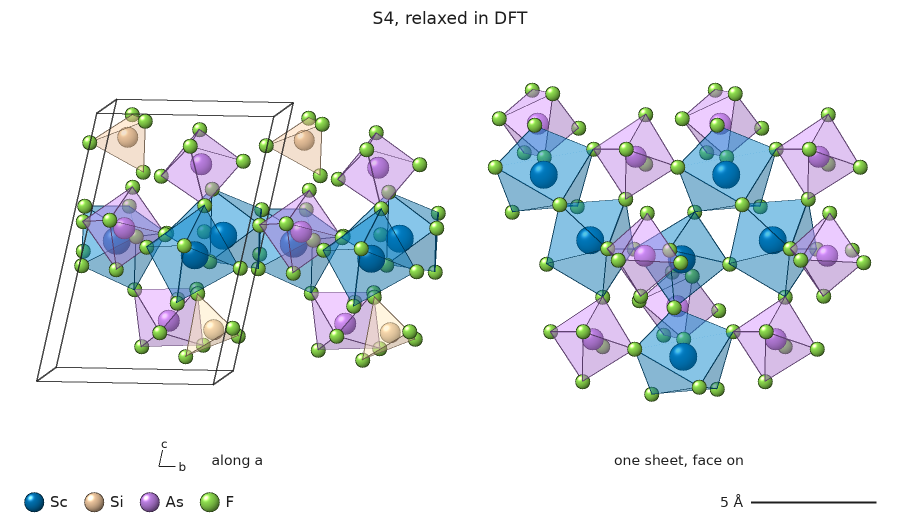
S4, relaxed in DFT, seen along a (left) and as one sheet, face on (right), with its conventional cell outlined. Polyhedra are drawn round Sc, Si and As.

Volume 14.66 Å³/atom. Energy +2.2 meV/atom above DFT's lowest, where the learned potential had +0.5 above its own lowest of these.
On the final k-mesh, 4×4×2, the largest force is 0.041 eV/Å.
The gap is 6.04 eV, and direct to within 0.005 eV.
The valence top lies at k = (0.000, 0.000, 0.500) in the calculated cell's axes, and is 100% F p. Its inverse masses along x, y and z are 0.05, 0.05 and 0.02 per electron mass.
The conduction bottom lies at k = (0.000, 0.000, 0.000) in the calculated cell's axes, and is 38% F p, 30% As s, 20% Sc d and 8% F s. Its inverse masses along x, y and z are 0.24, 0.38 and 0.21 per electron mass.
The relaxation and the bands in r²SCAN+rVV10 took 2799 s on 16 CPU cores (Intel(R) Xeon(R) Processor).
In our DFT code, on that code's own k-mesh, r²SCAN without rVV10 gives a gap of 6.11 eV and the hybrid with 50.5% exact exchange 12.30 eV. That share is 1/ε∞, with ε∞ = 1.98 from r²SCAN's linear response for S1, since this one's own ε∞ wasn't calculated. Adding the shift gives 12.24 eV.
The density of states per eV and atom, smeared by 0.1 eV, against the energy in eV from the valence top. An orbital's share counts only what lies in the atoms' spheres. Energies with no states are left out. Columns: total, F p, Si p, Sc d, As s, As p.
-6.0: 0.07 0.04 0.00 0.00 0.00 0.01
-5.8: 0.25 0.16 0.00 0.00 0.00 0.05
-5.6: 0.28 0.18 0.00 0.00 0.00 0.04
-5.4: 0.16 0.10 0.00 0.00 0.00 0.00
-5.2: 0.23 0.14 0.00 0.00 0.00 0.01
-5.0: 0.43 0.28 0.00 0.00 0.00 0.08
-4.8: 0.52 0.34 0.00 0.00 0.00 0.10
-4.6: 0.34 0.22 0.00 0.00 0.00 0.07
-4.4: 0.29 0.19 0.00 0.00 0.00 0.06
-4.2: 0.18 0.12 0.00 0.00 0.00 0.04
-4.0: 0.12 0.09 0.01 0.00 0.00 0.00
-3.8: 0.32 0.23 0.02 0.00 0.00 0.00
-3.6: 0.70 0.50 0.04 0.01 0.00 0.00
-3.4: 0.83 0.59 0.05 0.01 0.00 0.00
-3.2: 0.85 0.61 0.04 0.02 0.00 0.00
-3.0: 0.68 0.49 0.01 0.02 0.00 0.00
-2.8: 0.78 0.57 0.00 0.02 0.00 0.00
-2.6: 0.95 0.71 0.00 0.01 0.00 0.01
-2.4: 1.01 0.77 0.00 0.01 0.00 0.01
-2.2: 0.95 0.74 0.00 0.01 0.00 0.01
-2.0: 1.03 0.81 0.00 0.01 0.00 0.00
-1.8: 1.42 1.12 0.00 0.01 0.00 0.00
-1.6: 1.28 1.03 0.00 0.01 0.00 0.00
-1.4: 1.32 1.07 0.00 0.01 0.00 0.00
-1.2: 1.30 1.07 0.00 0.01 0.00 0.00
-1.0: 1.57 1.31 0.00 0.00 0.00 0.00
-0.8: 1.70 1.44 0.00 0.00 0.00 0.00
-0.6: 1.59 1.35 0.00 0.00 0.00 0.00
-0.4: 0.84 0.72 0.00 0.00 0.00 0.00
-0.2: 0.82 0.71 0.00 0.00 0.00 0.00
0.0: 0.42 0.36 0.00 0.00 0.00 0.00
0.2: 0.02 0.02 0.00 0.00 0.00 0.00
6.0: 0.11 0.03 0.00 0.02 0.03 0.00
6.2: 0.17 0.05 0.00 0.04 0.04 0.00
6.4: 0.29 0.07 0.00 0.10 0.05 0.01
6.6: 0.49 0.07 0.00 0.26 0.04 0.01
6.8: 0.47 0.05 0.00 0.30 0.02 0.00
7.0: 0.46 0.05 0.00 0.31 0.01 0.00
7.2: 0.43 0.05 0.00 0.29 0.01 0.00
7.4: 0.26 0.03 0.00 0.17 0.01 0.00
7.6: 0.25 0.03 0.00 0.17 0.01 0.00
7.8: 0.25 0.02 0.00 0.18 0.00 0.00
8.0: 0.11 0.01 0.00 0.08 0.00 0.00
8.2: 0.21 0.02 0.00 0.15 0.00 0.00
8.4: 0.19 0.02 0.00 0.14 0.00 0.00
8.6: 0.08 0.01 0.00 0.06 0.00 0.00
8.8: 0.20 0.03 0.00 0.14 0.00 0.00
9.0: 0.11 0.01 0.00 0.07 0.00 0.00
9.2: 0.16 0.02 0.00 0.11 0.00 0.00
9.4: 0.02 0.00 0.00 0.01 0.00 0.00
9.6: 0.16 0.02 0.00 0.11 0.00 0.00
9.8: 0.15 0.02 0.00 0.06 0.00 0.00
10.0: 0.12 0.02 0.00 0.01 0.00 0.00
10.2: 0.08 0.01 0.00 0.00 0.00 0.00
10.4: 0.09 0.01 0.00 0.00 0.00 0.00
10.6: 0.10 0.01 0.00 0.00 0.00 0.00
10.8: 0.04 0.01 0.00 0.00 0.00 0.00
11.0: 0.08 0.01 0.00 0.00 0.00 0.00
11.2: 0.13 0.02 0.00 0.00 0.00 0.01
11.4: 0.15 0.02 0.00 0.00 0.00 0.01
11.6: 0.19 0.03 0.00 0.00 0.00 0.02
11.8: 0.25 0.04 0.00 0.00 0.00 0.04
12.0: 0.23 0.04 0.00 0.00 0.00 0.04
12.2: 0.31 0.05 0.00 0.00 0.00 0.06
12.4: 0.34 0.06 0.00 0.00 0.00 0.08
12.6: 0.36 0.07 0.01 0.00 0.00 0.07
12.8: 0.38 0.07 0.01 0.00 0.00 0.07
13.0: 0.34 0.06 0.01 0.00 0.00 0.06
13.2: 0.37 0.06 0.01 0.00 0.00 0.06
13.4: 0.42 0.07 0.02 0.00 0.00 0.06
13.6: 0.42 0.07 0.02 0.00 0.00 0.06
13.8: 0.42 0.07 0.03 0.00 0.00 0.05
14.0: 0.40 0.07 0.02 0.00 0.00 0.05

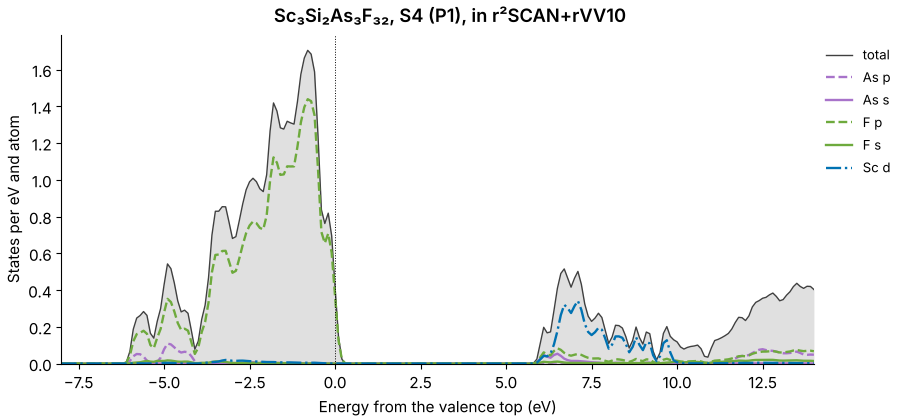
Density of states of S4, smeared by 0.1 eV. The gap on the k-mesh is 6.04 eV. The valence top has most weight on F p, and the conduction bottom on F p. No bands along a path were calculated for this cell of 40 atoms.

S5, an ordered state, has 40 atoms in the cell that was calculated.
Its relaxation, from the learned potential's structure, with the volume in Å³/atom, the pressure in GPa, the largest force in eV/Å and the energy in meV/atom above the last step's:
14.922 +1.90 0.692 +3.99
14.625 +2.30 0.707 +3.66
14.535 +0.21 0.114 +0.14
14.584 -0.10 0.052 +0.09
14.573 -0.07 0.038 0.00
Relaxed:
P1; a 7.319, b 7.507, c 11.408, α 74.2, β 79.7, γ 77.0
Sc 0.034 0.175 0.484
Sc 0.366 0.801 0.523
Sc 0.900 0.715 0.473
Si 0.076 0.155 0.876
Si 0.427 0.873 0.177
As 0.505 0.247 0.549
As 0.988 0.558 0.185
As 0.629 0.615 0.799
F 0.224 0.550 0.143
F 0.189 0.949 0.887
F 0.595 0.259 0.399
F 0.416 0.235 0.698
F 0.015 0.689 0.298
F 0.634 0.786 0.437
F 0.159 0.670 0.524
F 0.785 0.700 0.652
F 0.509 0.486 0.526
F 0.275 0.031 0.398
F 0.497 0.007 0.572
F 0.272 0.304 0.507
F 0.140 0.961 0.613
F 0.196 0.277 0.909
F 0.884 0.152 0.962
F 0.034 0.239 0.739
F 0.521 0.760 0.079
F 0.230 0.991 0.143
F 0.738 0.177 0.590
F 0.390 0.732 0.307
F 0.919 0.437 0.507
F 0.922 0.989 0.434
F 0.437 0.685 0.699
F 0.586 0.843 0.808
F 0.672 0.407 0.755
F 0.825 0.554 0.872
F 0.471 0.545 0.921
F 0.558 0.003 0.188
F 0.927 0.769 0.085
F 0.054 0.341 0.304
F 0.965 0.421 0.095
F 0.762 0.562 0.260
Sc has 6 or 7 F at 1.98–2.35 Å; Si has 4 F at 1.55–1.59 Å; As has 6 F at 1.69–1.89 Å.
By those neighbours, the Sc polyhedra share corners and edges with one another and form sheets; no two Si share an anion; no two As share an anion. All the bonds between cations and anions together form isolated groups and sheets.

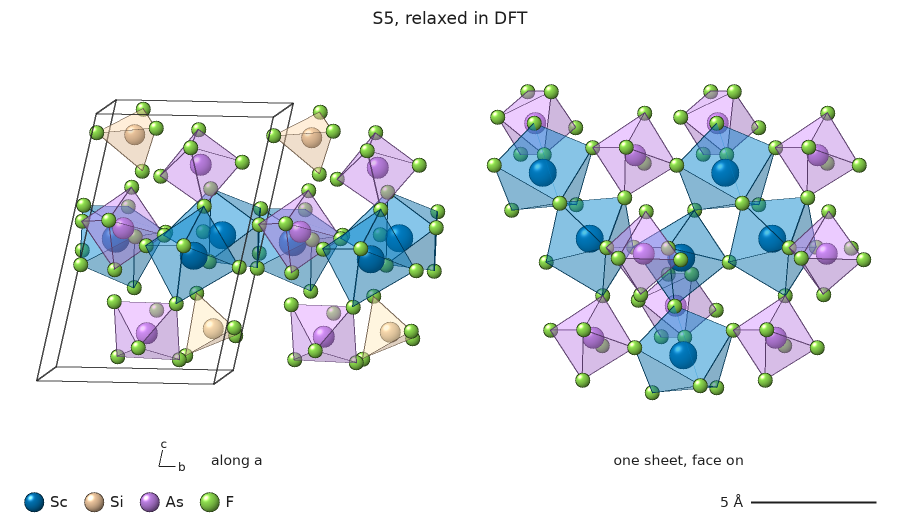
S5, relaxed in DFT, seen along a (left) and as one sheet, face on (right), with its conventional cell outlined. Polyhedra are drawn round Sc, Si and As.

Volume 14.57 Å³/atom. Energy +1.8 meV/atom above DFT's lowest, where the learned potential had +0.6 above its own lowest of these.
On the final k-mesh, 4×4×2, the largest force is 0.038 eV/Å.
The gap is 6.01 eV, and direct to within 0.005 eV.
The valence top lies at k = (0.000, 0.000, 0.500) in the calculated cell's axes, and is 100% F p. Its inverse masses along x, y and z are 0.06, 0.07 and 0.01 per electron mass.
The conduction bottom lies at k = (0.000, 0.000, 0.000) in the calculated cell's axes, and is 37% F p, 30% As s, 21% Sc d and 7% F s. Its inverse masses along x, y and z are 0.28, 0.38 and 0.23 per electron mass.
The relaxation and the bands in r²SCAN+rVV10 took 2617 s on 16 CPU cores (Intel(R) Xeon(R) Processor).
In our DFT code, on that code's own k-mesh, r²SCAN without rVV10 gives a gap of 6.07 eV and the hybrid with 50.5% exact exchange 12.27 eV. That share is 1/ε∞, with ε∞ = 1.98 from r²SCAN's linear response for S1, since this one's own ε∞ wasn't calculated. Adding the shift gives 12.21 eV.
The density of states per eV and atom, smeared by 0.1 eV, against the energy in eV from the valence top. An orbital's share counts only what lies in the atoms' spheres. Energies with no states are left out. Columns: total, F p, Sc d, As s, As p.
-6.0: 0.08 0.05 0.00 0.00 0.02
-5.8: 0.34 0.22 0.00 0.00 0.06
-5.6: 0.31 0.19 0.00 0.00 0.03
-5.4: 0.03 0.02 0.00 0.00 0.00
-5.2: 0.21 0.13 0.00 0.00 0.01
-5.0: 0.48 0.31 0.00 0.00 0.08
-4.8: 0.52 0.33 0.00 0.00 0.10
-4.6: 0.31 0.20 0.00 0.00 0.06
-4.4: 0.30 0.20 0.00 0.00 0.07
-4.2: 0.22 0.15 0.00 0.00 0.04
-4.0: 0.22 0.15 0.00 0.00 0.00
-3.8: 0.39 0.28 0.00 0.00 0.00
-3.6: 0.66 0.47 0.01 0.00 0.00
-3.4: 0.63 0.45 0.01 0.00 0.00
-3.2: 0.92 0.66 0.02 0.00 0.00
-3.0: 0.72 0.53 0.02 0.00 0.00
-2.8: 0.82 0.61 0.02 0.00 0.00
-2.6: 0.94 0.70 0.01 0.00 0.01
-2.4: 1.01 0.78 0.01 0.00 0.01
-2.2: 1.00 0.77 0.01 0.00 0.01
-2.0: 1.20 0.94 0.01 0.00 0.00
-1.8: 1.21 0.96 0.01 0.00 0.00
-1.6: 1.17 0.94 0.01 0.00 0.00
-1.4: 1.40 1.14 0.01 0.00 0.00
-1.2: 1.33 1.10 0.01 0.00 0.00
-1.0: 1.70 1.42 0.00 0.00 0.00
-0.8: 1.65 1.39 0.00 0.00 0.00
-0.6: 1.49 1.26 0.01 0.00 0.00
-0.4: 0.72 0.62 0.00 0.00 0.00
-0.2: 0.85 0.73 0.00 0.00 0.00
0.0: 0.43 0.37 0.00 0.00 0.00
0.2: 0.02 0.02 0.00 0.00 0.00
6.0: 0.14 0.04 0.03 0.03 0.00
6.2: 0.14 0.04 0.04 0.03 0.00
6.4: 0.30 0.07 0.12 0.04 0.01
6.6: 0.50 0.07 0.28 0.04 0.01
6.8: 0.47 0.05 0.30 0.02 0.00
7.0: 0.49 0.05 0.33 0.02 0.00
7.2: 0.42 0.05 0.28 0.01 0.00
7.4: 0.24 0.03 0.16 0.01 0.00
7.6: 0.24 0.03 0.17 0.01 0.00
7.8: 0.26 0.02 0.20 0.00 0.00
8.0: 0.11 0.01 0.08 0.00 0.00
8.2: 0.21 0.02 0.15 0.00 0.00
8.4: 0.18 0.02 0.13 0.00 0.00
8.6: 0.08 0.01 0.06 0.00 0.00
8.8: 0.20 0.03 0.14 0.00 0.00
9.0: 0.13 0.02 0.09 0.00 0.00
9.2: 0.13 0.02 0.08 0.00 0.00
9.4: 0.03 0.00 0.02 0.00 0.00
9.6: 0.21 0.03 0.13 0.00 0.00
9.8: 0.15 0.02 0.04 0.00 0.00
10.0: 0.08 0.01 0.00 0.00 0.00
10.2: 0.07 0.01 0.00 0.00 0.00
10.4: 0.08 0.01 0.00 0.00 0.00
10.6: 0.10 0.01 0.00 0.00 0.00
10.8: 0.04 0.01 0.00 0.00 0.00
11.0: 0.11 0.01 0.00 0.00 0.00
11.2: 0.14 0.02 0.00 0.00 0.01
11.4: 0.15 0.02 0.00 0.00 0.01
11.6: 0.19 0.03 0.00 0.00 0.02
11.8: 0.26 0.04 0.00 0.00 0.04
12.0: 0.22 0.04 0.00 0.00 0.04
12.2: 0.31 0.05 0.00 0.00 0.06
12.4: 0.35 0.06 0.00 0.00 0.07
12.6: 0.38 0.07 0.00 0.00 0.08
12.8: 0.38 0.07 0.00 0.00 0.07
13.0: 0.34 0.06 0.00 0.00 0.06
13.2: 0.39 0.07 0.00 0.00 0.06
13.4: 0.44 0.07 0.00 0.00 0.06
13.6: 0.44 0.07 0.00 0.00 0.06
13.8: 0.41 0.07 0.00 0.00 0.05
14.0: 0.38 0.06 0.00 0.00 0.05

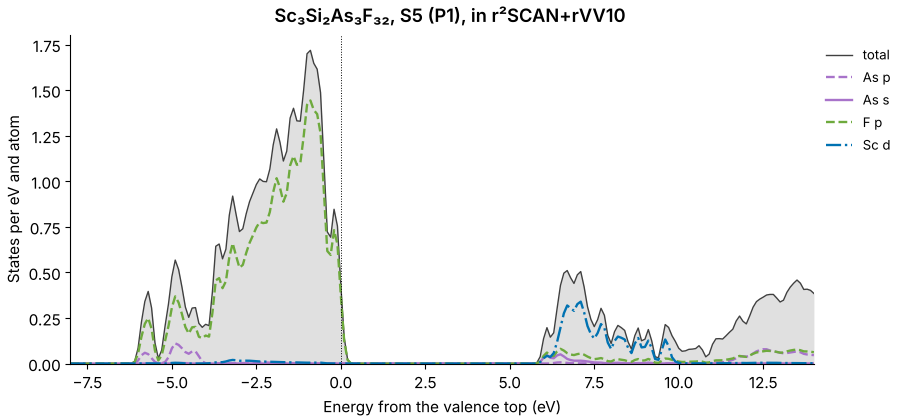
Density of states of S5, smeared by 0.1 eV. The gap on the k-mesh is 6.01 eV. The valence top has most weight on F p, and the conduction bottom on F p. No bands along a path were calculated for this cell of 40 atoms.

S6, an ordered state, has 40 atoms in the cell that was calculated.
Its relaxation, from the learned potential's structure, with the volume in Å³/atom, the pressure in GPa, the largest force in eV/Å and the energy in meV/atom above the last step's:
14.782 +1.92 0.692 +3.78
14.488 +2.34 0.702 +3.54
14.464 +0.21 0.118 +0.15
14.574 -0.45 0.298 +0.98
14.520 -0.05 0.040 0.00
Relaxed:
P1; a 7.370, b 7.511, c 11.319, α 74.2, β 78.7, γ 76.7
Sc 0.041 0.176 0.484
Sc 0.374 0.800 0.519
Sc 0.906 0.714 0.478
Si 0.000 0.077 0.861
Si 0.438 0.876 0.175
As 0.508 0.247 0.548
As 0.005 0.559 0.183
As 0.620 0.616 0.803
F 0.241 0.557 0.148
F 0.872 0.957 0.835
F 0.513 0.487 0.520
F 0.500 0.007 0.573
F 0.016 0.688 0.301
F 0.644 0.784 0.437
F 0.165 0.670 0.525
F 0.785 0.700 0.658
F 0.419 0.241 0.698
F 0.283 0.033 0.396
F 0.597 0.255 0.396
F 0.276 0.303 0.507
F 0.146 0.961 0.613
F 0.037 0.233 0.738
F 0.899 0.172 0.969
F 0.194 0.954 0.891
F 0.533 0.761 0.076
F 0.243 0.996 0.142
F 0.740 0.180 0.587
F 0.401 0.736 0.307
F 0.925 0.437 0.509
F 0.931 0.987 0.435
F 0.440 0.678 0.695
F 0.563 0.845 0.810
F 0.675 0.405 0.762
F 0.803 0.564 0.884
F 0.453 0.545 0.922
F 0.571 0.004 0.185
F 0.946 0.773 0.085
F 0.064 0.340 0.302
F 0.001 0.428 0.084
F 0.776 0.557 0.251
Sc has 6 or 7 F at 1.98–2.33 Å; Si has 4 F at 1.55–1.59 Å; As has 6 F at 1.69–1.89 Å.
By those neighbours, the Sc polyhedra share corners and edges with one another and form sheets; no two Si share an anion; no two As share an anion. All the bonds between cations and anions together form isolated groups and sheets.

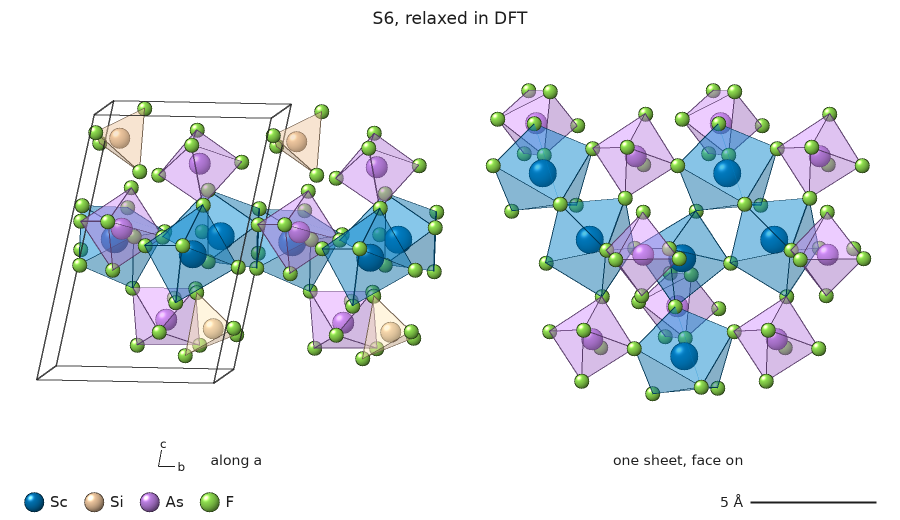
S6, relaxed in DFT, seen along a (left) and as one sheet, face on (right), with its conventional cell outlined. Polyhedra are drawn round Sc, Si and As.

Volume 14.52 Å³/atom. Energy +1.6 meV/atom above DFT's lowest, where the learned potential had +0.6 above its own lowest of these.
On the final k-mesh, 3×3×2, the largest force is 0.040 eV/Å.
The gap is 5.99 eV, and direct to within 0.005 eV.
The valence top lies at k = (0.000, 0.000, 0.500) in the calculated cell's axes, and is 100% F p. Its inverse masses along x, y and z are 0.10, 0.10 and 0.01 per electron mass.
The conduction bottom lies at k = (0.000, 0.000, 0.000) in the calculated cell's axes, and is 36% F p, 29% As s, 24% Sc d and 7% F s. Its inverse masses along x, y and z are 0.28, 0.42 and 0.26 per electron mass.
The relaxation and the bands in r²SCAN+rVV10 took 1502 s on 16 CPU cores (AMD EPYC).
In our DFT code, on that code's own k-mesh, r²SCAN without rVV10 gives a gap of 6.05 eV and the hybrid with 50.5% exact exchange 12.24 eV. That share is 1/ε∞, with ε∞ = 1.98 from r²SCAN's linear response for S1, since this one's own ε∞ wasn't calculated. Adding the shift gives 12.18 eV.
The density of states per eV and atom, smeared by 0.1 eV, against the energy in eV from the valence top. An orbital's share counts only what lies in the atoms' spheres. Energies with no states are left out. Columns: total, F p, Sc d, As p.
-6.0: 0.08 0.05 0.00 0.01
-5.8: 0.42 0.27 0.00 0.06
-5.6: 0.23 0.15 0.00 0.03
-5.4: 0.07 0.04 0.00 0.00
-5.2: 0.29 0.18 0.00 0.02
-5.0: 0.42 0.27 0.00 0.08
-4.8: 0.52 0.33 0.00 0.11
-4.6: 0.31 0.20 0.00 0.07
-4.4: 0.29 0.19 0.00 0.06
-4.2: 0.23 0.16 0.00 0.02
-4.0: 0.15 0.11 0.00 0.00
-3.8: 0.49 0.35 0.01 0.00
-3.6: 0.66 0.47 0.01 0.00
-3.4: 0.78 0.56 0.01 0.00
-3.2: 0.79 0.57 0.02 0.00
-3.0: 0.71 0.52 0.02 0.00
-2.8: 0.89 0.66 0.02 0.00
-2.6: 0.96 0.73 0.01 0.01
-2.4: 0.98 0.76 0.01 0.01
-2.2: 1.03 0.80 0.01 0.01
-2.0: 1.28 1.01 0.01 0.00
-1.8: 1.27 1.01 0.01 0.00
-1.6: 1.15 0.93 0.01 0.00
-1.4: 1.30 1.07 0.01 0.00
-1.2: 1.47 1.21 0.01 0.00
-1.0: 1.67 1.40 0.00 0.00
-0.8: 1.64 1.38 0.00 0.00
-0.6: 1.36 1.16 0.00 0.00
-0.4: 0.78 0.67 0.00 0.00
-0.2: 0.67 0.58 0.00 0.00
0.0: 0.30 0.26 0.00 0.00
0.2: 0.02 0.02 0.00 0.00
5.8: 0.01 0.00 0.00 0.00
6.0: 0.16 0.05 0.04 0.00
6.2: 0.18 0.05 0.05 0.00
6.4: 0.36 0.07 0.16 0.01
6.6: 0.50 0.07 0.29 0.00
6.8: 0.43 0.05 0.28 0.00
7.0: 0.51 0.05 0.35 0.00
7.2: 0.37 0.04 0.25 0.00
7.4: 0.24 0.03 0.16 0.00
7.6: 0.32 0.03 0.23 0.00
7.8: 0.17 0.01 0.13 0.00
8.0: 0.16 0.02 0.11 0.00
8.2: 0.20 0.02 0.14 0.00
8.4: 0.14 0.01 0.10 0.00
8.6: 0.10 0.01 0.07 0.00
8.8: 0.16 0.02 0.12 0.00
9.0: 0.15 0.02 0.10 0.00
9.2: 0.09 0.01 0.06 0.00
9.4: 0.06 0.01 0.04 0.00
9.6: 0.22 0.03 0.13 0.00
9.8: 0.13 0.02 0.02 0.00
10.0: 0.10 0.01 0.00 0.00
10.2: 0.05 0.01 0.00 0.00
10.4: 0.11 0.02 0.00 0.00
10.6: 0.08 0.01 0.00 0.00
10.8: 0.02 0.00 0.00 0.00
11.0: 0.13 0.02 0.00 0.01
11.2: 0.15 0.02 0.00 0.01
11.4: 0.16 0.02 0.00 0.01
11.6: 0.21 0.03 0.00 0.02
11.8: 0.19 0.03 0.00 0.03
12.0: 0.25 0.04 0.00 0.05
12.2: 0.35 0.06 0.00 0.07
12.4: 0.34 0.06 0.00 0.08
12.6: 0.39 0.07 0.00 0.08
12.8: 0.37 0.06 0.00 0.06
13.0: 0.34 0.06 0.00 0.06
13.2: 0.38 0.07 0.00 0.06
13.4: 0.43 0.07 0.00 0.06
13.6: 0.43 0.07 0.00 0.06
13.8: 0.41 0.07 0.00 0.05
14.0: 0.38 0.06 0.00 0.05

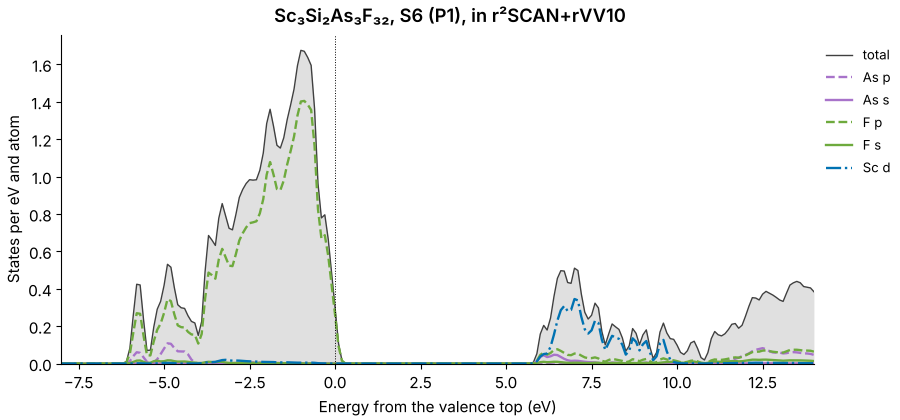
Density of states of S6, smeared by 0.1 eV. The gap on the k-mesh is 5.99 eV. The valence top has most weight on F p, and the conduction bottom on F p. No bands along a path were calculated for this cell of 40 atoms.

S7, an ordered state, has 40 atoms in the cell that was calculated.
Its relaxation, from the learned potential's structure, with the volume in Å³/atom, the pressure in GPa, the largest force in eV/Å and the energy in meV/atom above the last step's:
14.921 +1.91 0.698 +4.21
14.645 +2.26 0.722 +3.85
14.523 +0.28 0.140 +0.30
14.500 -0.05 0.073 +0.29
14.457 -0.09 0.052 +0.10
14.375 -0.07 0.079 +0.12
14.406 -0.06 0.045 +0.08
14.457 +0.02 0.065 +0.07
14.428 +0.01 0.028 0.00
Relaxed:
P1; a 7.085, b 7.758, c 11.582, α 70.6, β 78.1, γ 76.1
Sc 0.966 0.146 0.459
Sc 0.329 0.802 0.523
Sc 0.879 0.653 0.484
Si 0.091 0.173 0.911
Si 0.514 0.996 0.130
As 0.490 0.216 0.548
As 0.026 0.570 0.175
As 0.577 0.587 0.811
F 0.270 0.511 0.181
F 0.280 0.019 0.936
F 0.660 0.264 0.409
F 0.343 0.155 0.684
F 0.014 0.652 0.312
F 0.603 0.723 0.444
F 0.146 0.644 0.527
F 0.763 0.616 0.666
F 0.495 0.426 0.564
F 0.228 0.010 0.382
F 0.497 0.995 0.530
F 0.301 0.305 0.460
F 0.104 0.969 0.599
F 0.156 0.366 0.846
F 0.958 0.170 0.037
F 0.976 0.134 0.824
F 0.650 0.961 0.012
F 0.368 0.186 0.093
F 0.876 0.928 0.443
F 0.395 0.836 0.197
F 0.708 0.112 0.616
F 0.013 0.336 0.288
F 0.396 0.673 0.699
F 0.577 0.814 0.789
F 0.584 0.372 0.799
F 0.765 0.510 0.896
F 0.391 0.573 0.928
F 0.641 0.007 0.222
F 0.032 0.792 0.084
F 0.914 0.378 0.514
F 0.029 0.482 0.060
F 0.774 0.611 0.207
Sc has 6 or 7 F at 1.98–2.29 Å; Si has 4 F at 1.56–1.57 Å; As has 6 F at 1.68–1.90 Å.
By those neighbours, the Sc polyhedra share corners and edges with one another and form sheets; no two Si share an anion; no two As share an anion. All the bonds between cations and anions together form isolated groups and sheets.

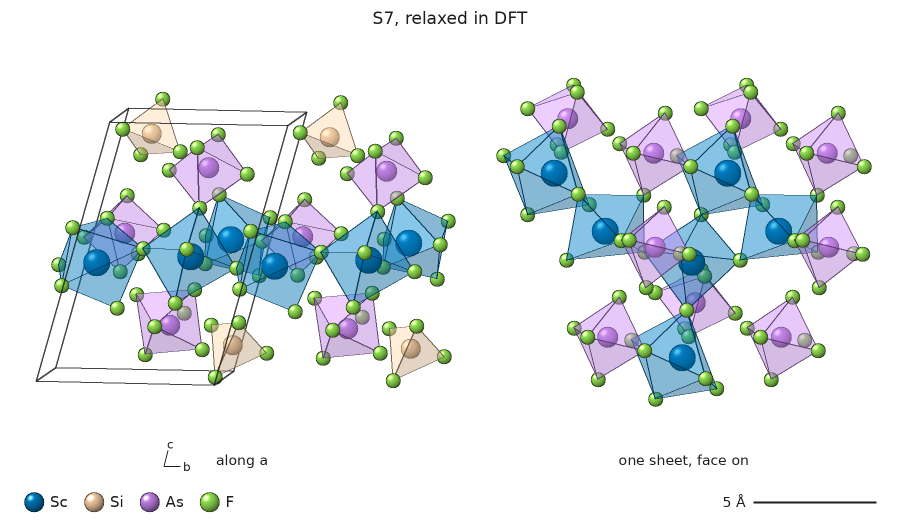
S7, relaxed in DFT, seen along a (left) and as one sheet, face on (right), with its conventional cell outlined. Polyhedra are drawn round Sc, Si and As.

Volume 14.43 Å³/atom. Energy +3.1 meV/atom above DFT's lowest, where the learned potential had +0.9 above its own lowest of these.
On the final k-mesh, 4×3×2, the largest force is 0.029 eV/Å.
The gap is 6.17 eV, and direct to within 0.005 eV.
The valence top lies at k = (0.000, 0.000, 0.500) in the calculated cell's axes, and is 100% F p. Its inverse masses along x, y and z are 0.04, 0.12 and 0.01 per electron mass.
The conduction bottom lies at k = (0.000, 0.000, 0.000) in the calculated cell's axes, and is 43% F p, 33% As s, 11% Sc d and 9% F s. Its inverse masses along x, y and z are 0.32, 0.37 and 0.50 per electron mass.
The relaxation and the bands in r²SCAN+rVV10 took 4411 s on 16 CPU cores (Intel(R) Xeon(R) Processor @ 2.80GHz).
In our DFT code, on that code's own k-mesh, r²SCAN without rVV10 gives a gap of 6.25 eV and the hybrid with 50.5% exact exchange 12.34 eV. That share is 1/ε∞, with ε∞ = 1.98 from r²SCAN's linear response for S1, since this one's own ε∞ wasn't calculated. Adding the shift gives 12.27 eV.
The density of states per eV and atom, smeared by 0.1 eV, against the energy in eV from the valence top. An orbital's share counts only what lies in the atoms' spheres. Energies with no states are left out. Columns: total, F p, Si s, Si p, Sc d, As s, As p.
-5.8: 0.12 0.08 0.00 0.00 0.00 0.00 0.03
-5.6: 0.12 0.08 0.00 0.00 0.00 0.00 0.03
-5.4: 0.22 0.14 0.00 0.00 0.00 0.00 0.05
-5.2: 0.47 0.30 0.03 0.00 0.00 0.00 0.07
-5.0: 0.60 0.38 0.05 0.00 0.00 0.00 0.07
-4.8: 0.49 0.31 0.02 0.00 0.00 0.00 0.08
-4.6: 0.19 0.12 0.00 0.00 0.00 0.00 0.04
-4.4: 0.18 0.12 0.00 0.00 0.00 0.00 0.04
-4.2: 0.31 0.20 0.00 0.00 0.00 0.00 0.07
-4.0: 0.01 0.01 0.00 0.00 0.00 0.00 0.00
-3.8: 0.10 0.07 0.00 0.00 0.00 0.00 0.00
-3.6: 0.47 0.34 0.00 0.01 0.01 0.00 0.00
-3.4: 0.89 0.64 0.00 0.05 0.02 0.00 0.00
-3.2: 1.05 0.76 0.00 0.06 0.02 0.00 0.00
-3.0: 0.91 0.66 0.00 0.04 0.02 0.00 0.00
-2.8: 0.73 0.53 0.00 0.01 0.02 0.00 0.00
-2.6: 0.92 0.69 0.00 0.00 0.02 0.00 0.01
-2.4: 0.95 0.73 0.00 0.00 0.01 0.00 0.01
-2.2: 0.90 0.69 0.00 0.00 0.01 0.00 0.00
-2.0: 1.11 0.87 0.00 0.00 0.01 0.00 0.00
-1.8: 1.31 1.04 0.00 0.00 0.01 0.00 0.00
-1.6: 1.38 1.11 0.00 0.00 0.01 0.00 0.00
-1.4: 1.35 1.10 0.00 0.00 0.01 0.00 0.00
-1.2: 1.47 1.20 0.00 0.00 0.01 0.00 0.00
-1.0: 1.58 1.32 0.00 0.00 0.00 0.00 0.00
-0.8: 1.45 1.22 0.00 0.00 0.00 0.00 0.00
-0.6: 1.35 1.14 0.00 0.00 0.00 0.00 0.00
-0.4: 1.00 0.85 0.00 0.00 0.00 0.00 0.00
-0.2: 0.86 0.74 0.00 0.00 0.00 0.00 0.00
0.0: 0.66 0.58 0.00 0.00 0.00 0.00 0.00
0.2: 0.03 0.03 0.00 0.00 0.00 0.00 0.00
6.0: 0.02 0.01 0.00 0.00 0.00 0.00 0.00
6.2: 0.21 0.06 0.00 0.00 0.05 0.05 0.00
6.4: 0.44 0.09 0.00 0.00 0.19 0.06 0.01
6.6: 0.55 0.08 0.00 0.00 0.31 0.04 0.01
6.8: 0.54 0.06 0.00 0.00 0.35 0.02 0.00
7.0: 0.56 0.06 0.00 0.00 0.38 0.02 0.00
7.2: 0.37 0.05 0.00 0.00 0.24 0.01 0.00
7.4: 0.24 0.03 0.00 0.00 0.16 0.01 0.00
7.6: 0.09 0.01 0.00 0.00 0.06 0.00 0.00
7.8: 0.18 0.02 0.00 0.00 0.13 0.00 0.00
8.0: 0.08 0.01 0.00 0.00 0.06 0.00 0.00
8.2: 0.14 0.01 0.00 0.00 0.10 0.00 0.00
8.4: 0.20 0.02 0.00 0.00 0.14 0.00 0.00
8.6: 0.16 0.02 0.00 0.00 0.12 0.00 0.00
8.8: 0.17 0.02 0.00 0.00 0.12 0.00 0.00
9.0: 0.20 0.03 0.00 0.00 0.14 0.00 0.00
9.2: 0.12 0.02 0.00 0.00 0.08 0.00 0.00
9.4: 0.13 0.02 0.00 0.00 0.09 0.00 0.00
9.6: 0.10 0.01 0.00 0.00 0.07 0.00 0.00
9.8: 0.07 0.01 0.00 0.00 0.01 0.00 0.00
10.0: 0.11 0.01 0.01 0.00 0.00 0.00 0.00
10.2: 0.06 0.01 0.00 0.00 0.00 0.00 0.00
10.4: 0.08 0.01 0.00 0.00 0.00 0.00 0.00
10.6: 0.12 0.02 0.00 0.00 0.00 0.00 0.00
10.8: 0.08 0.01 0.00 0.00 0.00 0.00 0.00
11.0: 0.08 0.01 0.00 0.00 0.00 0.00 0.00
11.2: 0.11 0.01 0.00 0.00 0.00 0.00 0.01
11.4: 0.17 0.02 0.01 0.00 0.00 0.00 0.01
11.6: 0.15 0.02 0.00 0.00 0.00 0.00 0.01
11.8: 0.19 0.03 0.00 0.00 0.00 0.00 0.02
12.0: 0.22 0.03 0.00 0.00 0.00 0.00 0.03
12.2: 0.30 0.05 0.00 0.00 0.00 0.00 0.05
12.4: 0.33 0.06 0.00 0.00 0.00 0.00 0.07
12.6: 0.38 0.07 0.00 0.00 0.01 0.00 0.09
12.8: 0.39 0.07 0.00 0.01 0.00 0.00 0.09
13.0: 0.40 0.07 0.00 0.01 0.00 0.00 0.08
13.2: 0.41 0.07 0.00 0.01 0.00 0.00 0.08
13.4: 0.41 0.07 0.00 0.01 0.00 0.00 0.07
13.6: 0.43 0.07 0.00 0.02 0.00 0.00 0.06
13.8: 0.36 0.06 0.00 0.02 0.00 0.00 0.04
14.0: 0.36 0.06 0.00 0.02 0.00 0.00 0.03

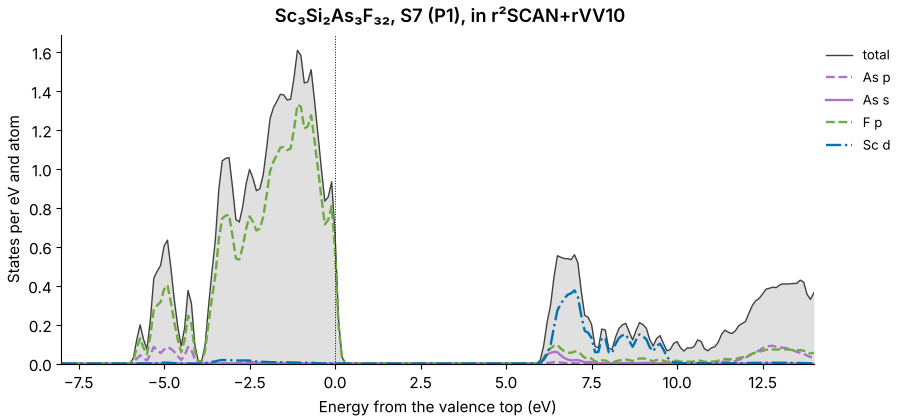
Density of states of S7, smeared by 0.1 eV. The gap on the k-mesh is 6.17 eV. The valence top has most weight on F p, and the conduction bottom on F p. No bands along a path were calculated for this cell of 40 atoms.

S785, an ordered state, has 40 atoms in the cell that was calculated.
Relaxed:
P1; a 4.769, b 11.606, c 13.274, α 66.0, β 83.8, γ 84.0
Sc 0.506 0.831 0.942
Sc 0.263 0.127 0.123
Sc 0.834 0.073 0.919
Si 0.835 0.280 0.421
Si 0.311 0.877 0.659
As 0.949 0.581 0.017
As 0.634 0.977 0.338
As 0.220 0.292 0.735
F 0.090 0.049 0.040
F 0.505 0.945 0.231
F 0.083 0.143 0.757
F 0.222 0.685 0.006
F 0.821 0.710 0.892
F 0.017 0.261 0.864
F 0.946 0.028 0.247
F 0.690 0.975 0.829
F 0.726 0.677 0.077
F 0.069 0.279 0.086
F 0.503 0.195 0.818
F 0.618 0.921 0.028
F 0.141 0.927 0.926
F 0.988 0.874 0.652
F 0.487 0.784 0.616
F 0.408 0.013 0.606
F 0.899 0.413 0.414
F 0.512 0.279 0.411
F 0.003 0.255 0.324
F 0.595 0.153 0.016
F 0.347 0.420 0.738
F 0.361 0.823 0.788
F 0.790 0.829 0.393
F 0.923 0.176 0.534
F 0.480 0.133 0.258
F 0.060 0.486 0.142
F 0.757 0.029 0.426
F 0.418 0.291 0.621
F 0.165 0.525 0.935
F 0.671 0.499 0.023
F 0.935 0.371 0.664
F 0.320 0.940 0.415
Sc has 5 to 8 F at 1.81–2.27 Å (uncounted ones from 2.28); Si has 4 F at 1.55–1.60 Å; As has 6 F at 1.68–1.84 Å.
By those neighbours, the Sc polyhedra share corners and edges with one another and form chains; no two Si share an anion; no two As share an anion. All the bonds between cations and anions together form isolated groups and chains.
Volume 16.65 Å³/atom. Energy +24.7 meV/atom above DFT's lowest, where the learned potential had +23.4 above its own lowest of these.
On the final k-mesh, 5×2×2, the largest force is 0.031 eV/Å.
The gap is 5.91 eV, and direct.
The valence top lies at k = (0.000, 0.000, 0.000) in the calculated cell's axes, and is 98% F p. Its inverse masses along x, y and z are 0.05, 0.04 and 0.02 per electron mass.
The conduction bottom lies at k = (0.000, 0.000, 0.000) in the calculated cell's axes, and is 45% F p, 33% As s, 9% Sc d and 7% F s. Its inverse masses along x, y and z are 0.27, 0.20 and 0.16 per electron mass.
The relaxation and the bands in r²SCAN+rVV10 took 3578 s on 16 CPU cores (AMD EPYC).
In our DFT code, on that code's own k-mesh, r²SCAN without rVV10 gives a gap of 5.98 eV and the hybrid with 50.5% exact exchange 11.63 eV. That share is 1/ε∞, with ε∞ = 1.98 from r²SCAN's linear response for S1, since this one's own ε∞ wasn't calculated. Adding the shift gives 11.57 eV.

S8, an ordered state, has 40 atoms in the cell that was calculated.
Its relaxation, from the learned potential's structure, with the volume in Å³/atom, the pressure in GPa, the largest force in eV/Å and the energy in meV/atom above the last step's:
15.088 +1.87 0.692 +4.88
14.788 +2.29 0.710 +4.60
14.751 +0.30 0.179 +1.23
14.780 -0.30 0.206 +1.32
14.774 -0.01 0.061 +0.69
14.730 -0.12 0.153 +0.62
14.714 -0.08 0.123 +0.52
14.719 +0.02 0.069 +0.40
14.695 +0.01 0.079 +0.27
14.643 -0.09 0.212 +0.23
14.647 +0.01 0.162 +0.11
14.633 -0.02 0.089 +0.09
14.633 -0.01 0.052 +0.04
14.640 0.00 0.038 0.00
Relaxed:
P1; a 7.319, b 7.497, c 11.812, α 71.7, β 74.6, γ 76.8
Sc 0.040 0.186 0.481
Sc 0.366 0.807 0.523
Sc 0.906 0.723 0.477
Si 0.008 0.107 0.862
Si 0.478 0.893 0.180
As 0.500 0.252 0.551
As 0.039 0.589 0.187
As 0.590 0.604 0.800
F 0.281 0.581 0.151
F 0.005 0.241 0.729
F 0.612 0.273 0.403
F 0.388 0.233 0.699
F 0.047 0.703 0.306
F 0.646 0.795 0.440
F 0.159 0.675 0.526
F 0.768 0.698 0.656
F 0.508 0.492 0.530
F 0.294 0.045 0.398
F 0.489 0.011 0.574
F 0.274 0.312 0.507
F 0.125 0.965 0.610
F 0.098 0.200 0.931
F 0.131 0.912 0.850
F 0.796 0.082 0.927
F 0.579 0.782 0.084
F 0.288 0.020 0.148
F 0.727 0.178 0.593
F 0.422 0.747 0.310
F 0.919 0.445 0.505
F 0.934 0.000 0.434
F 0.414 0.685 0.699
F 0.548 0.830 0.813
F 0.638 0.401 0.754
F 0.774 0.532 0.875
F 0.414 0.528 0.919
F 0.614 0.016 0.192
F 0.994 0.814 0.096
F 0.083 0.359 0.300
F 0.032 0.473 0.087
F 0.801 0.588 0.257
Sc has 6 or 7 F at 1.97–2.34 Å; Si has 4 F at 1.55–1.59 Å; As has 6 F at 1.69–1.89 Å.
By those neighbours, the Sc polyhedra share corners and edges with one another and form sheets; no two Si share an anion; no two As share an anion. All the bonds between cations and anions together form isolated groups and sheets.

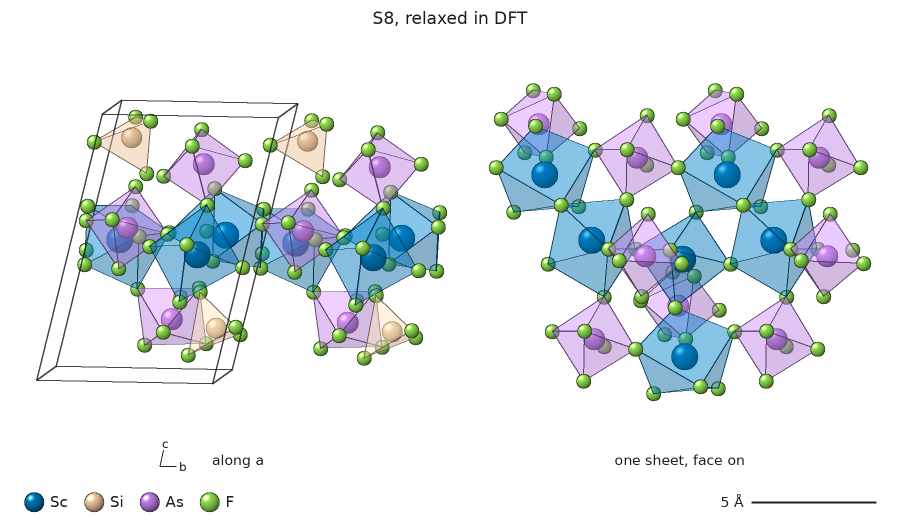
S8, relaxed in DFT, seen along a (left) and as one sheet, face on (right), with its conventional cell outlined. Polyhedra are drawn round Sc, Si and As.

Volume 14.64 Å³/atom. Energy +2.0 meV/atom above DFT's lowest, where the learned potential had +1.1 above its own lowest of these.
On the final k-mesh, 4×4×2, the largest force is 0.035 eV/Å.
The gap is 6.05 eV, and direct to within 0.005 eV.
The valence top lies at k = (0.000, 0.000, 0.500) in the calculated cell's axes, and is 100% F p. Its inverse masses along x, y and z are 0.05, 0.04 and 0.02 per electron mass.
The conduction bottom lies at k = (0.000, 0.000, 0.000) in the calculated cell's axes, and is 38% F p, 30% As s, 21% Sc d and 7% F s. Its inverse masses along x, y and z are 0.25, 0.38 and 0.20 per electron mass.
The relaxation and the bands in r²SCAN+rVV10 took 6426 s on 16 CPU cores (Intel(R) Xeon(R) Processor @ 2.80GHz).
In our DFT code, on that code's own k-mesh, r²SCAN without rVV10 gives a gap of 6.11 eV and the hybrid with 50.5% exact exchange 12.31 eV. That share is 1/ε∞, with ε∞ = 1.98 from r²SCAN's linear response for S1, since this one's own ε∞ wasn't calculated. Adding the shift gives 12.25 eV.
The density of states per eV and atom, smeared by 0.1 eV, against the energy in eV from the valence top. An orbital's share counts only what lies in the atoms' spheres. Energies with no states are left out. Columns: total, F p, Si p, Sc d, As s, As p.
-6.0: 0.05 0.03 0.00 0.00 0.00 0.01
-5.8: 0.24 0.15 0.00 0.00 0.00 0.05
-5.6: 0.34 0.21 0.00 0.00 0.00 0.04
-5.4: 0.14 0.09 0.00 0.00 0.00 0.01
-5.2: 0.23 0.14 0.00 0.00 0.00 0.01
-5.0: 0.41 0.27 0.00 0.00 0.00 0.07
-4.8: 0.53 0.34 0.00 0.00 0.00 0.11
-4.6: 0.35 0.23 0.00 0.00 0.00 0.07
-4.4: 0.29 0.19 0.00 0.00 0.00 0.06
-4.2: 0.18 0.12 0.00 0.00 0.00 0.04
-4.0: 0.15 0.11 0.01 0.00 0.00 0.00
-3.8: 0.28 0.20 0.01 0.00 0.00 0.00
-3.6: 0.73 0.52 0.04 0.01 0.00 0.00
-3.4: 0.77 0.55 0.05 0.01 0.00 0.00
-3.2: 0.85 0.61 0.04 0.02 0.00 0.00
-3.0: 0.70 0.51 0.01 0.02 0.00 0.00
-2.8: 0.79 0.58 0.01 0.02 0.00 0.00
-2.6: 0.95 0.71 0.00 0.01 0.00 0.01
-2.4: 1.01 0.77 0.00 0.01 0.00 0.01
-2.2: 0.95 0.74 0.00 0.01 0.00 0.01
-2.0: 1.03 0.81 0.00 0.01 0.00 0.00
-1.8: 1.42 1.13 0.00 0.01 0.00 0.00
-1.6: 1.25 1.00 0.00 0.01 0.00 0.00
-1.4: 1.31 1.06 0.00 0.01 0.00 0.00
-1.2: 1.31 1.08 0.00 0.01 0.00 0.00
-1.0: 1.60 1.33 0.00 0.00 0.00 0.00
-0.8: 1.68 1.42 0.00 0.00 0.00 0.00
-0.6: 1.59 1.36 0.00 0.00 0.00 0.00
-0.4: 0.86 0.74 0.00 0.00 0.00 0.00
-0.2: 0.81 0.70 0.00 0.00 0.00 0.00
0.0: 0.42 0.37 0.00 0.00 0.00 0.00
0.2: 0.02 0.02 0.00 0.00 0.00 0.00
6.0: 0.10 0.03 0.00 0.02 0.02 0.00
6.2: 0.17 0.05 0.00 0.04 0.04 0.00
6.4: 0.29 0.06 0.00 0.11 0.04 0.01
6.6: 0.51 0.08 0.00 0.28 0.04 0.01
6.8: 0.46 0.05 0.00 0.29 0.02 0.00
7.0: 0.47 0.05 0.00 0.32 0.01 0.00
7.2: 0.43 0.05 0.00 0.29 0.01 0.00
7.4: 0.26 0.03 0.00 0.17 0.01 0.00
7.6: 0.26 0.03 0.00 0.18 0.01 0.00
7.8: 0.25 0.02 0.00 0.19 0.00 0.00
8.0: 0.11 0.01 0.00 0.08 0.00 0.00
8.2: 0.21 0.02 0.00 0.15 0.00 0.00
8.4: 0.19 0.02 0.00 0.14 0.00 0.00
8.6: 0.08 0.01 0.00 0.06 0.00 0.00
8.8: 0.20 0.03 0.00 0.14 0.00 0.00
9.0: 0.11 0.01 0.00 0.07 0.00 0.00
9.2: 0.15 0.02 0.00 0.10 0.00 0.00
9.4: 0.02 0.00 0.00 0.01 0.00 0.00
9.6: 0.18 0.02 0.00 0.12 0.00 0.00
9.8: 0.12 0.02 0.00 0.05 0.00 0.00
10.0: 0.12 0.02 0.00 0.01 0.00 0.00
10.2: 0.08 0.01 0.00 0.00 0.00 0.00
10.4: 0.09 0.01 0.00 0.00 0.00 0.00
10.6: 0.10 0.01 0.00 0.00 0.00 0.00
10.8: 0.04 0.01 0.00 0.00 0.00 0.00
11.0: 0.08 0.01 0.00 0.00 0.00 0.00
11.2: 0.13 0.02 0.00 0.00 0.00 0.01
11.4: 0.15 0.02 0.00 0.00 0.00 0.01
11.6: 0.18 0.03 0.00 0.00 0.00 0.02
11.8: 0.25 0.04 0.00 0.00 0.00 0.04
12.0: 0.23 0.04 0.00 0.00 0.00 0.04
12.2: 0.30 0.05 0.00 0.00 0.00 0.06
12.4: 0.35 0.06 0.00 0.00 0.00 0.08
12.6: 0.35 0.06 0.01 0.00 0.00 0.07
12.8: 0.39 0.07 0.01 0.00 0.00 0.07
13.0: 0.34 0.06 0.01 0.00 0.00 0.06
13.2: 0.37 0.06 0.01 0.00 0.00 0.06
13.4: 0.41 0.07 0.02 0.00 0.00 0.06
13.6: 0.41 0.07 0.02 0.00 0.00 0.06
13.8: 0.41 0.07 0.02 0.00 0.00 0.05
14.0: 0.41 0.07 0.02 0.00 0.00 0.05

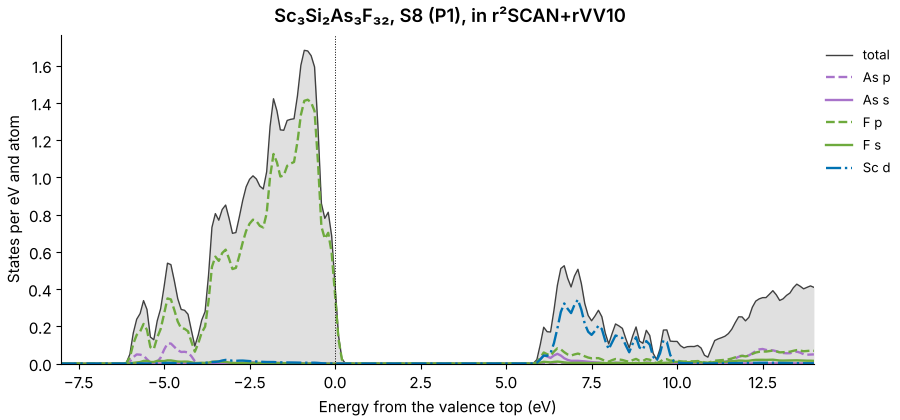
Density of states of S8, smeared by 0.1 eV. The gap on the k-mesh is 6.05 eV. The valence top has most weight on F p, and the conduction bottom on F p. No bands along a path were calculated for this cell of 40 atoms.

S85, an ordered state, has 40 atoms in the cell that was calculated.
Relaxed:
P1; a 5.432, b 9.807, c 11.759, α 107.0, β 101.9, γ 100.2
Sc 0.497 0.515 0.694
Sc 0.821 0.260 0.489
Sc 0.345 0.111 0.655
Si 0.650 0.625 0.169
Si 0.269 0.173 0.206
As 0.992 0.245 0.878
As 0.123 0.758 0.850
As 0.445 0.753 0.496
F 0.143 0.425 0.585
F 0.968 0.317 0.758
F 0.460 0.133 0.126
F 0.374 0.899 0.865
F 0.693 0.632 0.043
F 0.677 0.118 0.788
F 0.459 0.331 0.735
F 0.209 0.773 0.001
F 0.031 0.708 0.692
F 0.862 0.593 0.824
F 0.740 0.492 0.195
F 0.844 0.364 0.955
F 0.997 0.145 0.974
F 0.301 0.350 0.951
F 0.356 0.607 0.162
F 0.220 0.326 0.210
F 0.898 0.857 0.866
F 0.815 0.772 0.273
F 0.500 0.691 0.630
F 0.334 0.629 0.826
F 0.302 0.888 0.591
F 0.385 0.830 0.384
F 0.025 0.042 0.163
F 0.906 0.238 0.343
F 0.416 0.191 0.345
F 0.565 0.131 0.546
F 0.127 0.108 0.782
F 0.738 0.879 0.572
F 0.583 0.624 0.421
F 0.144 0.636 0.446
F 0.049 0.130 0.538
F 0.647 0.421 0.563
Sc has 5 or 6 F at 1.83–2.11 Å; Si has 4 F at 1.55–1.61 Å; As has 6 F at 1.69–1.86 Å.
By those neighbours, the Sc polyhedra share corners with one another and form chains; no two Si share an anion; no two As share an anion. All the bonds between cations and anions together form isolated groups and sheets.
Volume 14.18 Å³/atom. Energy +5.5 meV/atom above DFT's lowest, where the learned potential had +5.4 above its own lowest of these.
On the final k-mesh, 5×3×2, the largest force is 0.030 eV/Å.
The gap is 5.81 eV, and direct.
The valence top lies at k = (0.000, 0.000, 0.000) in the calculated cell's axes, and is 98% F p. Its inverse masses along x, y and z are 0.25, 0.00 and 0.01 per electron mass.
The conduction bottom lies at k = (0.000, 0.000, 0.000) in the calculated cell's axes, and is 37% F p, 29% As s, 20% Sc d and 8% F s. Its inverse masses along x, y and z are 0.64, 0.29 and 0.27 per electron mass.
The relaxation and the bands in r²SCAN+rVV10 took 8460 s on 16 CPU cores (AMD EPYC).
In our DFT code, on that code's own k-mesh, r²SCAN without rVV10 gives a gap of 5.88 eV and the hybrid with 50.5% exact exchange 11.51 eV. That share is 1/ε∞, with ε∞ = 1.98 from r²SCAN's linear response for S1, since this one's own ε∞ wasn't calculated. Adding the shift gives 11.44 eV.

S95, an ordered state, has 40 atoms in the cell that was calculated.
Relaxed:
P1; a 5.359, b 9.793, c 11.932, α 68.8, β 79.4, γ 82.5
Sc 0.242 0.511 0.329
Sc 0.728 0.248 0.527
Sc 0.332 0.119 0.347
Si 0.364 0.627 0.830
Si 0.226 0.190 0.799
As 0.891 0.240 0.120
As 0.773 0.746 0.125
As 0.063 0.763 0.509
F 0.509 0.430 0.433
F 0.834 0.328 0.225
F 0.151 0.030 0.838
F 0.492 0.633 0.188
F 0.380 0.621 0.961
F 0.131 0.121 0.212
F 0.313 0.338 0.275
F 0.849 0.653 0.027
F 0.677 0.805 0.247
F 0.050 0.830 0.084
F 0.083 0.615 0.818
F 0.647 0.337 0.048
F 0.946 0.122 0.041
F 0.122 0.351 0.031
F 0.532 0.496 0.802
F 0.005 0.308 0.805
F 0.596 0.883 0.034
F 0.462 0.776 0.737
F 0.152 0.693 0.382
F 0.939 0.587 0.233
F 0.305 0.896 0.417
F 0.009 0.849 0.613
F 0.433 0.195 0.874
F 0.837 0.167 0.675
F 0.354 0.239 0.659
F 0.002 0.140 0.444
F 0.663 0.109 0.229
F 0.850 0.882 0.423
F 0.853 0.632 0.580
F 0.313 0.652 0.570
F 0.509 0.133 0.473
F 0.990 0.401 0.464
Sc has 5 or 6 F at 1.83–2.10 Å; Si has 4 F at 1.55–1.61 Å; As has 6 F at 1.69–1.87 Å.
By those neighbours, the Sc polyhedra share corners with one another and form chains; no two Si share an anion; no two As share an anion. All the bonds between cations and anions together form isolated groups and sheets.
Volume 14.31 Å³/atom. Energy +7.6 meV/atom above DFT's lowest, where the learned potential had +5.7 above its own lowest of these.
On the final k-mesh, 5×3×2, the largest force is 0.026 eV/Å.
The gap is 5.92 eV, and direct to within 0.005 eV.
The valence top lies at k = (0.000, 0.333, 0.000) in the calculated cell's axes, and is 98% F p. Its inverse masses along x, y and z are 0.19, 0.01 and 0.01 per electron mass.
The conduction bottom lies at k = (0.000, 0.000, 0.000) in the calculated cell's axes, and is 37% F p, 29% As s, 20% Sc d and 7% F s. Its inverse masses along x, y and z are 0.62, 0.25 and 0.28 per electron mass.
The relaxation and the bands in r²SCAN+rVV10 took 3343 s on 16 CPU cores (AMD EPYC).
In our DFT code, on that code's own k-mesh, r²SCAN without rVV10 gives a gap of 5.99 eV and the hybrid with 50.5% exact exchange 11.64 eV. That share is 1/ε∞, with ε∞ = 1.98 from r²SCAN's linear response for S1, since this one's own ε∞ wasn't calculated. Adding the shift gives 11.57 eV.

S96, an ordered state, has 40 atoms in the cell that was calculated.
Its relaxation, from the learned potential's structure, with the volume in Å³/atom, the pressure in GPa, the largest force in eV/Å and the energy in meV/atom above the last step's:
14.131 +1.99 0.702 +4.77
13.850 +2.37 0.711 +4.19
13.513 +0.43 0.172 +0.92
13.653 -0.16 0.102 +0.52
13.732 -0.21 0.106 +0.37
13.626 +0.01 0.048 +0.18
13.500 +0.12 0.068 +0.19
13.537 +0.02 0.040 +0.05
13.624 -0.15 0.075 +0.06
13.566 +0.03 0.028 0.00
Relaxed:
P1; a 4.915, b 9.751, c 11.623, α 89.0, β 78.6, γ 83.6
Sc 0.347 0.689 0.862
Sc 0.313 0.267 0.140
Sc 0.943 0.468 0.993
Si 0.102 0.268 0.710
Si 0.525 0.667 0.270
As 0.729 0.961 0.980
As 0.628 0.759 0.597
As 0.737 0.159 0.369
F 0.899 0.315 0.831
F 0.104 0.644 0.016
F 0.285 0.771 0.699
F 0.179 0.525 0.830
F 0.641 0.014 0.316
F 0.805 0.869 0.097
F 0.982 0.853 0.882
F 0.630 0.561 0.923
F 0.046 0.119 0.684
F 0.967 0.073 0.988
F 0.813 0.690 0.298
F 0.618 0.048 0.867
F 0.727 0.697 0.737
F 0.476 0.821 0.485
F 0.410 0.269 0.727
F 0.472 0.253 0.291
F 0.070 0.439 0.159
F 0.000 0.074 0.425
F 0.673 0.335 0.072
F 0.374 0.561 0.354
F 0.963 0.736 0.524
F 0.333 0.804 0.262
F 0.831 0.318 0.391
F 0.490 0.165 0.494
F 0.234 0.302 0.980
F 0.034 0.372 0.615
F 0.980 0.164 0.223
F 0.591 0.598 0.142
F 0.574 0.592 0.574
F 0.461 0.063 0.082
F 0.479 0.842 0.968
F 0.657 0.921 0.644
Sc has 6 or 7 F at 1.94–2.24 Å; Si has 4 F at 1.55–1.60 Å; As has 6 F at 1.69–1.87 Å.
By those neighbours, the Sc polyhedra share corners and edges with one another and form chains; no two Si share an anion; no two As share an anion. All the bonds between cations and anions together form isolated groups and sheets.

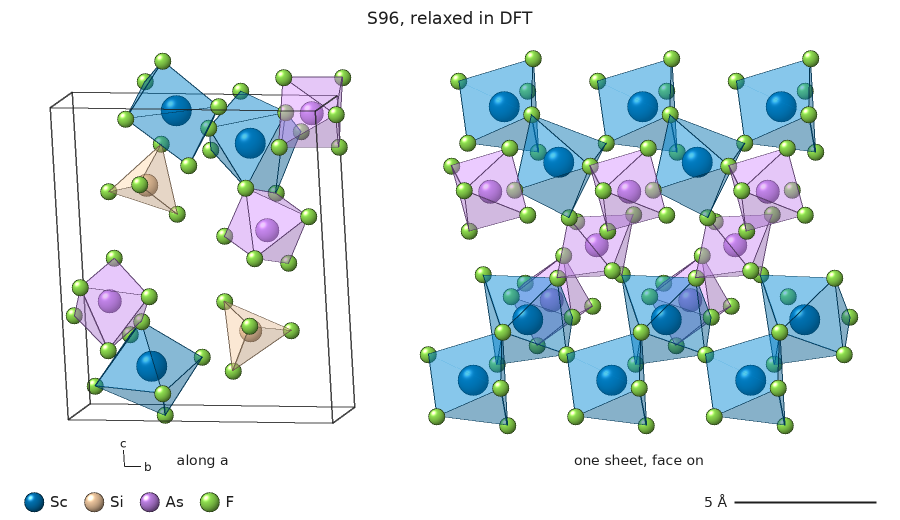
S96, relaxed in DFT, seen along a (left) and as one sheet, face on (right), with its conventional cell outlined. Polyhedra are drawn round Sc, Si and As.

Volume 13.57 Å³/atom. Energy +3.2 meV/atom above DFT's lowest, where the learned potential had +5.7 above its own lowest of these.
On the final k-mesh, 5×3×2, the largest force is 0.028 eV/Å.
The gap is 5.69 eV, and the smallest direct one 5.74 eV.
The valence top lies at k = (0.400, 0.000, 0.500) in the calculated cell's axes, and is 100% F p. Its inverse masses along x, y and z are 0.07, 0.01 and 0.01 per electron mass.
The conduction bottom lies at k = (0.000, 0.000, 0.000) in the calculated cell's axes, and is 42% F p, 32% As s, 12% Sc d and 8% F s. Its inverse masses along x, y and z are 0.30, 0.19 and 0.27 per electron mass.
The relaxation and the bands in r²SCAN+rVV10 took 4045 s on 16 CPU cores (AMD EPYC).
In our DFT code, on that code's own k-mesh, r²SCAN without rVV10 gives a gap of 5.75 eV and the hybrid with 50.5% exact exchange 11.90 eV. That share is 1/ε∞, with ε∞ = 1.98 from r²SCAN's linear response for S1, since this one's own ε∞ wasn't calculated. Adding the shift gives 11.84 eV.
The density of states per eV and atom, smeared by 0.1 eV, against the energy in eV from the valence top. An orbital's share counts only what lies in the atoms' spheres. Energies with no states are left out. Columns: total, F p, Si s, Si p, Sc d, As p.
-6.4: 0.03 0.02 0.00 0.00 0.00 0.01
-6.2: 0.27 0.17 0.01 0.00 0.00 0.04
-6.0: 0.32 0.20 0.05 0.00 0.00 0.01
-5.8: 0.29 0.19 0.03 0.00 0.00 0.03
-5.6: 0.08 0.05 0.00 0.00 0.00 0.02
-5.4: 0.08 0.05 0.00 0.00 0.00 0.02
-5.2: 0.48 0.31 0.00 0.00 0.00 0.10
-5.0: 0.22 0.14 0.00 0.00 0.00 0.04
-4.8: 0.33 0.21 0.00 0.00 0.00 0.06
-4.6: 0.37 0.24 0.00 0.00 0.00 0.07
-4.4: 0.40 0.27 0.01 0.03 0.00 0.03
-4.2: 0.39 0.27 0.00 0.02 0.00 0.04
-4.0: 0.56 0.40 0.00 0.04 0.00 0.01
-3.8: 0.76 0.55 0.00 0.05 0.01 0.00
-3.6: 0.44 0.32 0.00 0.01 0.01 0.00
-3.4: 0.70 0.51 0.00 0.01 0.02 0.00
-3.2: 0.78 0.57 0.00 0.01 0.02 0.00
-3.0: 0.94 0.70 0.00 0.01 0.02 0.00
-2.8: 0.86 0.66 0.00 0.00 0.01 0.00
-2.6: 0.98 0.75 0.00 0.00 0.01 0.01
-2.4: 1.14 0.88 0.00 0.00 0.01 0.00
-2.2: 1.30 1.01 0.00 0.00 0.01 0.00
-2.0: 1.33 1.06 0.00 0.00 0.01 0.00
-1.8: 1.17 0.95 0.00 0.00 0.01 0.00
-1.6: 1.19 0.97 0.00 0.00 0.01 0.00
-1.4: 1.38 1.15 0.00 0.00 0.01 0.00
-1.2: 1.63 1.36 0.00 0.00 0.01 0.00
-1.0: 1.67 1.41 0.00 0.00 0.01 0.00
-0.8: 1.17 0.99 0.00 0.00 0.01 0.00
-0.6: 0.91 0.78 0.00 0.00 0.00 0.00
-0.4: 0.55 0.48 0.00 0.00 0.00 0.00
-0.2: 0.25 0.21 0.00 0.00 0.00 0.00
0.0: 0.28 0.25 0.00 0.00 0.00 0.00
0.2: 0.02 0.02 0.00 0.00 0.00 0.00
5.6: 0.05 0.02 0.00 0.00 0.01 0.00
5.8: 0.18 0.06 0.00 0.00 0.03 0.00
6.0: 0.04 0.01 0.00 0.00 0.01 0.00
6.2: 0.22 0.06 0.00 0.00 0.07 0.00
6.4: 0.30 0.03 0.00 0.00 0.19 0.00
6.6: 0.58 0.05 0.00 0.00 0.40 0.00
6.8: 0.42 0.06 0.00 0.00 0.26 0.00
7.0: 0.49 0.08 0.00 0.00 0.27 0.00
7.2: 0.34 0.06 0.00 0.00 0.20 0.00
7.4: 0.26 0.03 0.00 0.00 0.18 0.00
7.6: 0.15 0.01 0.00 0.00 0.12 0.00
7.8: 0.22 0.02 0.00 0.00 0.17 0.00
8.0: 0.22 0.02 0.00 0.00 0.16 0.00
8.2: 0.07 0.01 0.00 0.00 0.05 0.00
8.4: 0.24 0.03 0.00 0.00 0.17 0.00
8.6: 0.30 0.04 0.00 0.00 0.22 0.00
8.8: 0.18 0.02 0.00 0.00 0.12 0.00
9.0: 0.05 0.01 0.00 0.00 0.04 0.00
9.2: 0.20 0.03 0.00 0.00 0.14 0.00
9.4: 0.06 0.01 0.00 0.00 0.01 0.00
9.6: 0.10 0.01 0.01 0.00 0.00 0.00
9.8: 0.09 0.01 0.01 0.00 0.00 0.00
10.0: 0.06 0.01 0.01 0.00 0.00 0.00
10.2: 0.06 0.01 0.01 0.00 0.00 0.00
10.4: 0.09 0.02 0.01 0.00 0.00 0.00
10.6: 0.07 0.01 0.01 0.00 0.00 0.00
10.8: 0.08 0.01 0.00 0.00 0.00 0.01
11.0: 0.17 0.03 0.00 0.00 0.00 0.02
11.2: 0.14 0.02 0.00 0.00 0.00 0.02
11.4: 0.13 0.02 0.00 0.00 0.00 0.02
11.6: 0.22 0.04 0.00 0.00 0.00 0.03
11.8: 0.29 0.05 0.00 0.01 0.00 0.04
12.0: 0.27 0.05 0.00 0.01 0.00 0.04
12.2: 0.37 0.07 0.00 0.01 0.01 0.07
12.4: 0.33 0.06 0.00 0.01 0.00 0.07
12.6: 0.34 0.06 0.00 0.01 0.00 0.07
12.8: 0.42 0.08 0.00 0.01 0.00 0.08
13.0: 0.42 0.07 0.00 0.02 0.00 0.07
13.2: 0.42 0.07 0.00 0.02 0.00 0.06
13.4: 0.39 0.07 0.00 0.03 0.00 0.05
13.6: 0.39 0.07 0.00 0.03 0.00 0.05
13.8: 0.32 0.06 0.00 0.02 0.00 0.03
14.0: 0.27 0.04 0.00 0.01 0.00 0.03

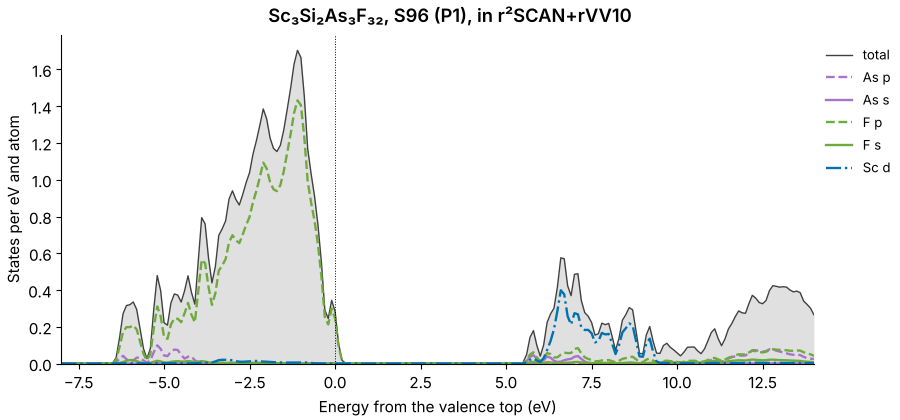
Density of states of S96, smeared by 0.1 eV. The gap on the k-mesh is 5.69 eV. The valence top has most weight on F p, and the conduction bottom on F p. No bands along a path were calculated for this cell of 40 atoms.
